# The electronic structure of CaTi2V4O15, state by state

The nominal charges in CaTi2V4O15 are Ca +2, Ti +4, V +5 and O -2. A search with a learned interatomic potential found its low states, of which a few were chosen to stand for the rest. The states were relaxed in DFT (VASP 6.6.1, r²SCAN+rVV10, PAW, a cutoff of 600 eV, no spin-orbit coupling and no U), keeping their symmetry. They were picked by the potential's energies, as the lowest states of the close polymorphs and of some unlike ones, with samples of the orderings, so some low states are left out. The relaxations used a coarser k-mesh than the final energies and bands. A structure is given by its space group, its conventional cell in Å and degrees, and one atom of each site, with its Wyckoff position and fractional coordinates. Wave vectors and meshes refer to the primitive cell that was calculated, which isn't always the one printed. An atom's neighbours are those within 1.2 times the distance of its nearest, with each distance scaled by the two atoms' covalent radii, and any within the sum of those radii.

F1-1, one ordering of polymorph F1, has 44 atoms in the cell that was calculated.
Its relaxation, from the learned potential's structure, with the volume in Å³/atom, the pressure in GPa, the largest force in eV/Å and the energy in meV/atom above the last step's:
12.836 -0.78 0.434 +2.31
12.644 -0.14 0.455 +3.01
12.664 +0.28 0.114 +0.46
12.653 +0.31 0.173 +0.59
12.683 -0.02 0.072 +0.04
12.665 +0.07 0.067 +0.05
12.658 +0.08 0.026 0.00
Relaxed:
C2/m; a 14.943, b 3.630, c 20.782, α 90.0, β 98.8, γ 90.0
Ca 4i 0.710 0.500 0.112
Ti 4i 0.719 0.500 0.377
Ti 4i 0.518 0.500 0.364
V 4i 0.895 0.000 0.059
V 4i 0.886 0.500 0.272
V 4i 0.843 0.000 0.475
V 4i 0.523 0.000 0.154
O 4i 0.744 0.000 0.401
O 4i 0.933 0.000 0.441
O 4i 0.805 0.500 0.471
O 4i 0.634 0.000 0.149
O 4i 0.920 0.000 0.286
O 4i 0.787 0.000 0.072
O 4i 0.924 0.500 0.078
O 4i 0.615 0.500 0.321
O 4i 0.998 0.000 0.132
O 4i 0.620 0.500 0.441
O 4i 0.605 0.500 0.019
O 4i 0.508 0.000 0.230
O 4i 0.803 0.500 0.320
O 4i 0.828 0.500 0.199
O 4i 0.989 0.500 0.361
Ca has 6 O at 2.30–2.36 Å; Ti has 6 O at 1.79–2.19 Å; V has 5 O at 1.61–2.14 Å (uncounted ones from 2.22); Ti–Ti contacts of 2.97 Å.
By those neighbours, the Ca polyhedra share edges with one another and form chains; the Ti polyhedra share corners and edges with one another and form chains; the V polyhedra share corners and edges with one another and form chains. All the bonds between cations and anions together form a three-dimensional network.

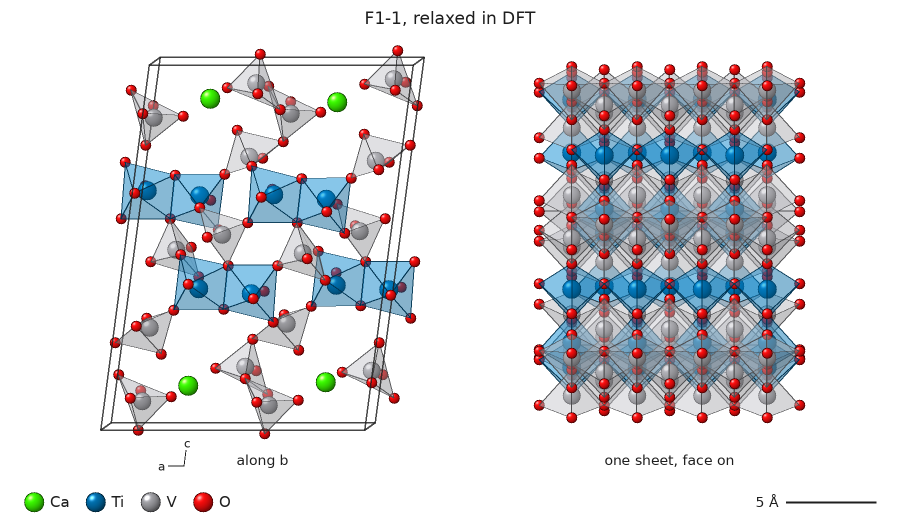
F1-1, relaxed in DFT, seen along b (left) and as one sheet, face on (right), with its conventional cell outlined. Polyhedra are drawn round Ti and V, and the bonds of Ca are left out.

Volume 12.66 Å³/atom. Energy +5.3 meV/atom above DFT's lowest, where the learned potential had 0.0 above its own lowest of these.
On the final k-mesh, 7×3×1, the largest force is 0.036 eV/Å.
The gap is 2.25 eV, and the smallest direct one 2.43 eV.
The valence top lies at k = (0.429, 0.000, 0.000) in the calculated cell's axes, and is 95% O p and 3% V d. Its inverse masses along x, y and z are 0.15, 0.25 and 0.10 per electron mass.
The conduction bottom lies at k = (0.000, 0.333, 0.000) in the calculated cell's axes, and is 69% V d, 20% Ti d and 9% O p. Its inverse masses along x, y and z are 0.05, 0.82 and 0.00 per electron mass.
The relaxation and the bands in r²SCAN+rVV10 took 5362 s on 16 CPU cores (AMD EPYC).
In our DFT code, on that code's own k-mesh, r²SCAN without rVV10 gives a gap of 2.27 eV and the hybrid with 23.0% exact exchange 4.20 eV. That share is 1/ε∞, with ε∞ = 4.35 from r²SCAN's linear response for S12, since this one's own ε∞ wasn't calculated. Adding the shift gives 4.18 eV.
The density of states per eV and atom, smeared by 0.1 eV, against the energy in eV from the valence top. An orbital's share counts only what lies in the atoms' spheres. Energies with no states are left out. Columns: total, O p, Ti d, V d.
-5.6: 0.01 0.00 0.00 0.00
-5.4: 0.10 0.06 0.00 0.02
-5.2: 0.23 0.13 0.00 0.03
-5.0: 0.44 0.24 0.01 0.06
-4.8: 0.61 0.32 0.03 0.09
-4.6: 0.69 0.36 0.03 0.12
-4.4: 0.73 0.39 0.03 0.12
-4.2: 0.74 0.40 0.03 0.11
-4.0: 0.77 0.41 0.04 0.11
-3.8: 0.79 0.42 0.04 0.11
-3.6: 0.74 0.40 0.03 0.11
-3.4: 0.81 0.44 0.02 0.12
-3.2: 0.86 0.48 0.03 0.13
-3.0: 1.00 0.57 0.03 0.15
-2.8: 0.93 0.54 0.03 0.12
-2.6: 0.87 0.51 0.03 0.10
-2.4: 0.85 0.51 0.03 0.08
-2.2: 0.85 0.52 0.03 0.08
-2.0: 0.86 0.53 0.03 0.07
-1.8: 0.90 0.58 0.03 0.07
-1.6: 0.84 0.55 0.03 0.05
-1.4: 0.78 0.53 0.02 0.04
-1.2: 0.78 0.54 0.02 0.03
-1.0: 0.81 0.57 0.01 0.03
-0.8: 0.81 0.59 0.01 0.02
-0.6: 1.02 0.75 0.01 0.02
-0.4: 0.87 0.65 0.01 0.01
-0.2: 0.55 0.42 0.01 0.01
0.0: 0.19 0.15 0.00 0.00
0.2: 0.01 0.01 0.00 0.00
2.2: 0.03 0.00 0.01 0.02
2.4: 0.15 0.02 0.02 0.09
2.6: 0.40 0.05 0.03 0.26
2.8: 0.32 0.04 0.02 0.21
3.0: 0.35 0.04 0.01 0.25
3.2: 0.73 0.10 0.04 0.47
3.4: 0.85 0.13 0.08 0.52
3.6: 0.64 0.11 0.06 0.38
3.8: 0.68 0.11 0.07 0.40
4.0: 0.63 0.09 0.19 0.26
4.2: 0.72 0.11 0.27 0.25
4.4: 0.76 0.11 0.30 0.24
4.6: 0.72 0.12 0.24 0.27
4.8: 0.56 0.10 0.18 0.21
5.0: 0.41 0.06 0.17 0.11
5.2: 0.46 0.07 0.13 0.17
5.4: 0.50 0.09 0.13 0.19
5.6: 0.55 0.11 0.11 0.23
5.8: 0.51 0.11 0.07 0.24

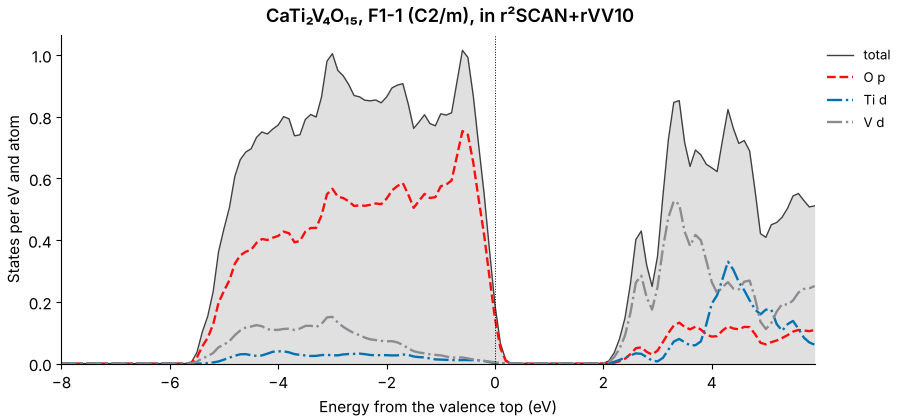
Density of states of F1-1, smeared by 0.1 eV. The gap on the k-mesh is 2.25 eV. The valence top has most weight on O p, and the conduction bottom on V d. No bands along a path were calculated for this cell of 44 atoms.

F1-11, an ordering of polymorph F1, has 44 atoms in the cell that was calculated.
Relaxed:
P1; a 3.655, b 7.590, c 20.713, α 81.9, β 90.0, γ 76.1
Ca 0.206 0.581 0.112
Ca 0.791 0.419 0.886
Ti 0.838 0.333 0.473
Ti 0.214 0.586 0.375
Ti 0.174 0.661 0.525
Ti 0.992 0.013 0.626
V 0.893 0.209 0.059
V 0.380 0.232 0.272
V 0.518 0.957 0.155
V 0.954 0.976 0.371
V 0.610 0.769 0.724
V 0.106 0.788 0.941
V 0.824 0.414 0.626
V 0.480 0.041 0.847
O 0.739 0.530 0.394
O 0.939 0.139 0.432
O 0.296 0.416 0.470
O 0.631 0.732 0.150
O 0.915 0.162 0.292
O 0.784 0.426 0.073
O 0.423 0.149 0.078
O 0.106 0.796 0.320
O 0.993 0.007 0.134
O 0.100 0.781 0.437
O 0.102 0.794 0.020
O 0.504 0.986 0.232
O 0.298 0.401 0.319
O 0.322 0.345 0.199
O 0.492 0.011 0.362
O 0.004 0.994 0.869
O 0.215 0.569 0.928
O 0.579 0.842 0.922
O 0.899 0.239 0.683
O 0.084 0.829 0.711
O 0.075 0.856 0.564
O 0.274 0.459 0.607
O 0.367 0.267 0.850
O 0.711 0.585 0.529
O 0.894 0.208 0.980
O 0.880 0.233 0.564
O 0.692 0.606 0.671
O 0.498 0.006 0.771
O 0.507 0.988 0.645
O 0.676 0.642 0.795
Ca has 6 O at 2.30–2.37 Å; Ti has 5 or 6 O at 1.75–2.18 Å (uncounted ones from 2.27); V has 5 or 6 O at 1.62–2.14 Å (uncounted ones from 2.21); Ti–V contacts of 2.88–2.96 Å.
By those neighbours, the Ca polyhedra share edges with one another and form chains; the Ti polyhedra share corners and edges with one another and form sheets; the V polyhedra share corners and edges with one another and form chains. All the bonds between cations and anions together form a three-dimensional network.
Volume 12.55 Å³/atom. Energy +14.1 meV/atom above DFT's lowest, where the learned potential had +9.3 above its own lowest of these.
On the final k-mesh, 7×3×1, the largest force is 0.033 eV/Å.
The gap is 1.62 eV, and the smallest direct one 1.89 eV.
The valence top lies at k = (0.429, 0.333, 0.000) in the calculated cell's axes, and is 96% O p. Its inverse masses along x, y and z are 0.36, 0.03 and 0.01 per electron mass.
The conduction bottom lies at k = (0.000, 0.333, 0.000) in the calculated cell's axes, and is 88% V d and 8% O p. Its inverse masses along x, y and z are 1.14, 0.03 and 0.00 per electron mass.
The relaxation and the bands in r²SCAN+rVV10 took 7449 s on 16 CPU cores (Intel(R) Xeon(R) Processor).
In our DFT code, on that code's own k-mesh, r²SCAN without rVV10 gives a gap of 1.65 eV and the hybrid with 23.0% exact exchange 3.47 eV. That share is 1/ε∞, with ε∞ = 4.35 from r²SCAN's linear response for S12, since this one's own ε∞ wasn't calculated. Adding the shift gives 3.44 eV.

F1-3, an ordering of polymorph F1, has 44 atoms in the cell that was calculated.
Its relaxation, from the learned potential's structure, with the volume in Å³/atom, the pressure in GPa, the largest force in eV/Å and the energy in meV/atom above the last step's:
12.796 -0.77 0.557 +2.87
12.542 +0.47 0.583 +3.49
12.635 +0.20 0.377 +0.88
12.577 +0.61 0.272 +0.80
12.649 -0.30 0.147 +0.35
12.614 +0.13 0.120 +0.11
12.608 +0.18 0.042 +0.03
12.617 -0.02 0.050 +0.03
12.612 +0.04 0.030 0.00
Relaxed:
P1; a 3.632, b 7.650, c 20.782, α 81.8, β 90.0, γ 76.3
Ca 0.210 0.579 0.113
Ca 0.791 0.420 0.887
Ti 0.214 0.573 0.376
Ti 0.018 0.966 0.364
Ti 0.168 0.669 0.524
Ti 0.992 0.016 0.625
V 0.894 0.212 0.058
V 0.386 0.232 0.272
V 0.838 0.326 0.476
V 0.521 0.958 0.153
V 0.610 0.774 0.726
V 0.106 0.790 0.941
V 0.813 0.427 0.627
V 0.479 0.044 0.846
O 0.743 0.515 0.400
O 0.928 0.146 0.442
O 0.300 0.400 0.474
O 0.633 0.735 0.148
O 0.919 0.165 0.286
O 0.786 0.429 0.071
O 0.423 0.154 0.077
O 0.113 0.774 0.318
O 0.995 0.010 0.132
O 0.118 0.769 0.438
O 0.106 0.790 0.019
O 0.508 0.985 0.229
O 0.302 0.400 0.319
O 0.329 0.345 0.199
O 0.487 0.028 0.360
O 0.002 0.997 0.868
O 0.213 0.575 0.926
O 0.577 0.848 0.921
O 0.891 0.242 0.680
O 0.083 0.833 0.711
O 0.070 0.863 0.564
O 0.271 0.462 0.607
O 0.367 0.269 0.848
O 0.709 0.586 0.532
O 0.896 0.208 0.979
O 0.879 0.238 0.561
O 0.693 0.608 0.674
O 0.497 0.007 0.771
O 0.505 0.991 0.645
O 0.674 0.648 0.797
Ca has 6 O at 2.29–2.37 Å; Ti has 5 or 6 O at 1.77–2.25 Å, not counting any longer bonds; V has 5 or 6 O at 1.60–2.16 Å (uncounted ones from 2.20); Ti–Ti contacts of 2.90 Å.
By those neighbours, the Ca polyhedra share edges with one another and form chains; the Ti polyhedra share corners and edges with one another and form chains; the V polyhedra share corners and edges with one another and form chains. All the bonds between cations and anions together form a three-dimensional network.

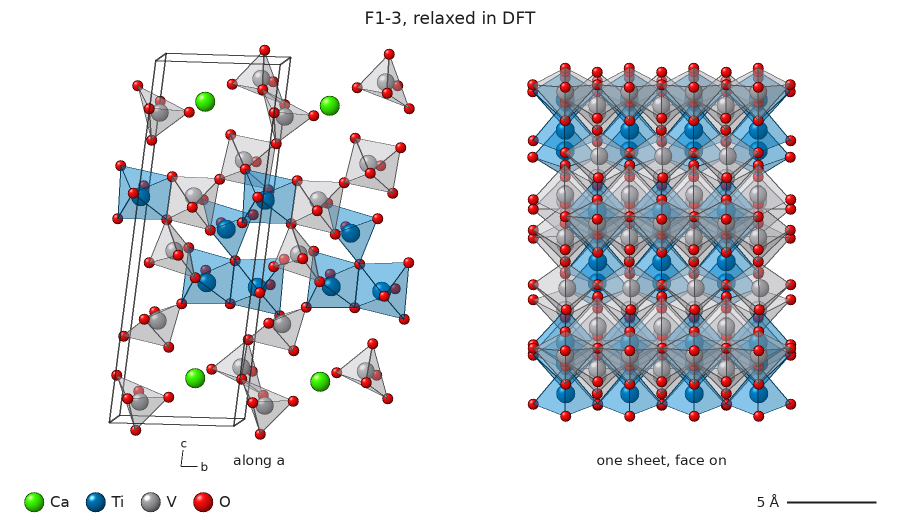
F1-3, relaxed in DFT, seen along a (left) and as one sheet, face on (right), with its conventional cell outlined. Polyhedra are drawn round Ti and V, and the bonds of Ca are left out.

Volume 12.61 Å³/atom. Energy +7.8 meV/atom above DFT's lowest, where the learned potential had +2.5 above its own lowest of these.
On the final k-mesh, 7×3×1, the largest force is 0.047 eV/Å.
The gap is 1.34 eV, and the smallest direct one 1.56 eV.
The valence top lies at k = (0.429, 0.000, 0.000) in the calculated cell's axes, and is 95% O p. Its inverse masses along x, y and z are 0.27, 0.06 and 0.01 per electron mass.
The conduction bottom lies at k = (0.000, 0.333, 0.000) in the calculated cell's axes, and is 92% V d and 5% O p. Its inverse masses along x, y and z are 1.36, 0.01 and 0.00 per electron mass.
The relaxation and the bands in r²SCAN+rVV10 took 6597 s on 16 CPU cores (AMD EPYC).
In our DFT code, on that code's own k-mesh, r²SCAN without rVV10 gives a gap of 1.36 eV and the hybrid with 23.0% exact exchange 3.18 eV. That share is 1/ε∞, with ε∞ = 4.35 from r²SCAN's linear response for S12, since this one's own ε∞ wasn't calculated. Adding the shift gives 3.16 eV.
The density of states per eV and atom, smeared by 0.1 eV, against the energy in eV from the valence top. An orbital's share counts only what lies in the atoms' spheres. Energies with no states are left out. Columns: total, O p, Ti d, V d.
-5.8: 0.04 0.02 0.00 0.01
-5.6: 0.09 0.05 0.00 0.02
-5.4: 0.29 0.16 0.00 0.05
-5.2: 0.56 0.30 0.01 0.10
-5.0: 0.39 0.20 0.01 0.06
-4.8: 0.59 0.31 0.02 0.10
-4.6: 0.71 0.37 0.03 0.11
-4.4: 0.73 0.39 0.03 0.11
-4.2: 0.68 0.36 0.03 0.10
-4.0: 0.76 0.40 0.04 0.11
-3.8: 0.86 0.47 0.04 0.12
-3.6: 0.83 0.45 0.03 0.12
-3.4: 0.93 0.52 0.03 0.14
-3.2: 0.98 0.56 0.03 0.14
-3.0: 0.92 0.53 0.03 0.12
-2.8: 0.81 0.47 0.03 0.09
-2.6: 0.88 0.52 0.03 0.09
-2.4: 0.89 0.54 0.03 0.09
-2.2: 0.85 0.53 0.02 0.07
-2.0: 0.84 0.53 0.03 0.06
-1.8: 0.86 0.56 0.03 0.05
-1.6: 0.82 0.55 0.03 0.04
-1.4: 0.78 0.54 0.02 0.03
-1.2: 0.80 0.56 0.01 0.03
-1.0: 0.85 0.62 0.01 0.02
-0.8: 0.91 0.68 0.01 0.02
-0.6: 0.79 0.60 0.01 0.01
-0.4: 0.59 0.44 0.01 0.01
-0.2: 0.32 0.24 0.00 0.01
0.0: 0.09 0.07 0.00 0.00
0.2: 0.01 0.01 0.00 0.00
1.2: 0.01 0.00 0.00 0.01
1.4: 0.03 0.00 0.00 0.02
1.6: 0.05 0.00 0.00 0.04
1.8: 0.01 0.00 0.00 0.01
2.0: 0.06 0.01 0.00 0.04
2.2: 0.12 0.02 0.01 0.08
2.4: 0.17 0.02 0.01 0.11
2.6: 0.36 0.05 0.02 0.24
2.8: 0.65 0.09 0.02 0.45
3.0: 0.58 0.09 0.02 0.39
3.2: 0.69 0.11 0.06 0.43
3.4: 0.80 0.13 0.09 0.48
3.6: 0.75 0.11 0.14 0.39
3.8: 0.57 0.09 0.12 0.29
4.0: 0.65 0.09 0.24 0.23
4.2: 0.65 0.10 0.24 0.22
4.4: 0.65 0.10 0.22 0.24
4.6: 0.58 0.10 0.19 0.21
4.8: 0.48 0.08 0.20 0.13
5.0: 0.42 0.07 0.16 0.13
5.2: 0.53 0.09 0.14 0.19
5.4: 0.53 0.10 0.13 0.21
5.6: 0.47 0.10 0.07 0.22

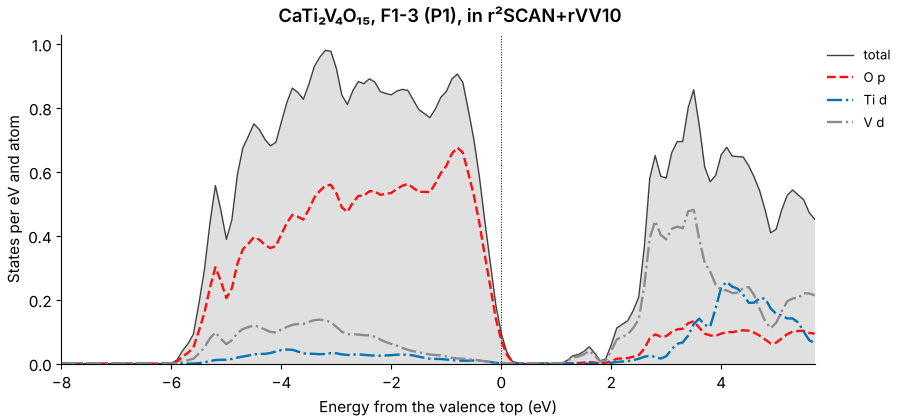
Density of states of F1-3, smeared by 0.1 eV. The gap on the k-mesh is 1.34 eV. The valence top has most weight on O p, and the conduction bottom on V d. No bands along a path were calculated for this cell of 44 atoms.

F1-4, an ordering of polymorph F1, has 44 atoms in the cell that was calculated.
Its relaxation, from the learned potential's structure, with the volume in Å³/atom, the pressure in GPa, the largest force in eV/Å and the energy in meV/atom above the last step's:
12.872 -0.84 0.498 +2.23
12.616 +0.30 0.532 +2.78
12.717 +0.05 0.251 +0.67
12.669 +0.50 0.159 +0.50
12.721 -0.12 0.117 +0.17
12.684 +0.14 0.083 +0.05
12.686 +0.17 0.061 +0.04
12.698 0.00 0.047 +0.01
12.686 +0.12 0.040 0.00
Relaxed:
Cm; a 14.859, b 3.636, c 20.905, α 90.0, β 98.7, γ 90.0
Ca 2a 0.216 0.000 0.111
Ca 2a 0.289 0.500 0.887
Ti 2a 0.397 0.000 0.267
Ti 2a 0.017 0.000 0.370
Ti 2a 0.280 0.500 0.623
Ti 2a 0.484 0.500 0.636
V 2a 0.397 0.500 0.055
V 2a 0.340 0.500 0.475
V 2a 0.023 0.500 0.151
V 2a 0.224 0.000 0.376
V 2a 0.157 0.000 0.526
V 2a 0.113 0.500 0.729
V 2a 0.104 0.000 0.941
V 2a 0.477 0.000 0.846
O 2a 0.237 0.500 0.402
O 2a 0.429 0.500 0.440
O 2a 0.302 0.000 0.468
O 2a 0.132 0.500 0.143
O 2a 0.425 0.500 0.293
O 2a 0.289 0.500 0.067
O 2a 0.428 0.000 0.074
O 2a 0.124 0.000 0.326
O 2a 0.495 0.500 0.132
O 2a 0.119 0.000 0.445
O 2a 0.105 0.000 0.019
O 2a 0.014 0.500 0.229
O 2a 0.300 0.000 0.327
O 2a 0.327 0.000 0.196
O 2a 0.498 0.000 0.368
O 2a 0.003 0.000 0.866
O 2a 0.212 0.000 0.927
O 2a 0.073 0.500 0.922
O 2a 0.385 0.500 0.678
O 2a 0.080 0.000 0.714
O 2a 0.066 0.000 0.560
O 2a 0.257 0.000 0.600
O 2a 0.365 0.000 0.850
O 2a 0.195 0.500 0.531
O 2a 0.399 0.500 0.977
O 2a 0.380 0.500 0.557
O 2a 0.198 0.500 0.682
O 2a 0.491 0.000 0.770
O 2a 0.011 0.500 0.640
O 2a 0.171 0.500 0.801
Ca has 6 O at 2.24–2.37 Å; Ti has 5 or 6 O at 1.68–2.17 Å, not counting any longer bonds; V has 5 O at 1.61–2.11 Å, not counting any longer bonds; Ti–Ti contacts of 3.00 Å.
By those neighbours, the Ca polyhedra share edges with one another and form chains; the Ti polyhedra share corners and edges with one another and form chains; the V polyhedra share corners and edges with one another and form chains. All the bonds between cations and anions together form a three-dimensional network.

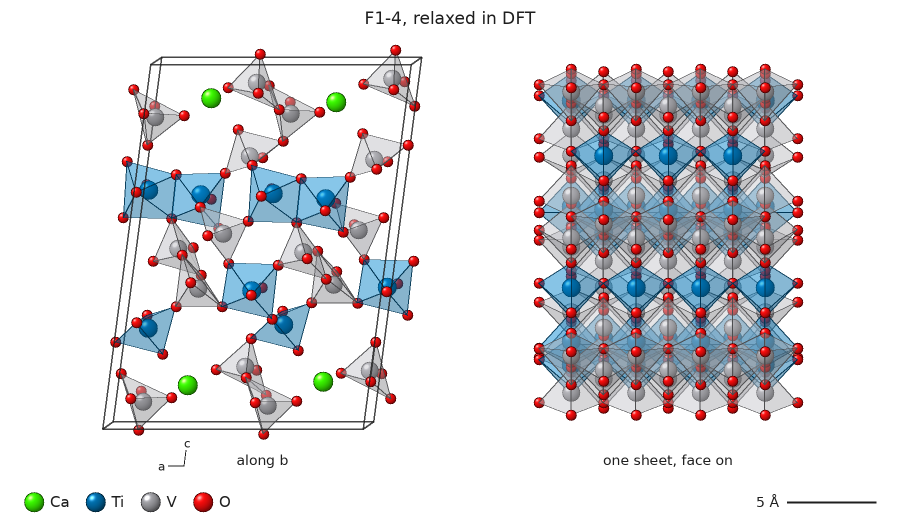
F1-4, relaxed in DFT, seen along b (left) and as one sheet, face on (right), with its conventional cell outlined. Polyhedra are drawn round Ti and V, and the bonds of Ca are left out.

Volume 12.69 Å³/atom. Energy +9.8 meV/atom above DFT's lowest, where the learned potential had +3.6 above its own lowest of these.
On the final k-mesh, 7×3×1, the largest force is 0.046 eV/Å.
The gap is 2.27 eV, and the smallest direct one 2.43 eV.
The valence top lies at k = (0.429, 0.000, 0.000) in the calculated cell's axes, and is 94% O p and 4% V d. Its inverse masses along x, y and z are 0.23, 0.08 and 0.00 per electron mass.
The conduction bottom lies at k = (0.000, 0.333, 0.000) in the calculated cell's axes, and is 67% V d, 19% Ti d and 12% O p. Its inverse masses along x, y and z are 0.97, 0.07 and 0.01 per electron mass.
The relaxation and the bands in r²SCAN+rVV10 took 7058 s on 16 CPU cores (Intel(R) Xeon(R) Processor).
In our DFT code, on that code's own k-mesh, r²SCAN without rVV10 gives a gap of 2.30 eV and the hybrid with 23.0% exact exchange 4.18 eV. That share is 1/ε∞, with ε∞ = 4.35 from r²SCAN's linear response for S12, since this one's own ε∞ wasn't calculated. Adding the shift gives 4.16 eV.
The density of states per eV and atom, smeared by 0.1 eV, against the energy in eV from the valence top. An orbital's share counts only what lies in the atoms' spheres. Energies with no states are left out. Columns: total, O p, Ti d, V d.
-5.6: 0.03 0.01 0.00 0.00
-5.4: 0.17 0.09 0.00 0.03
-5.2: 0.26 0.14 0.00 0.04
-5.0: 0.46 0.24 0.01 0.08
-4.8: 0.51 0.27 0.01 0.08
-4.6: 0.61 0.32 0.02 0.10
-4.4: 0.71 0.38 0.03 0.12
-4.2: 0.75 0.41 0.04 0.11
-4.0: 0.74 0.40 0.04 0.11
-3.8: 0.73 0.39 0.04 0.10
-3.6: 0.77 0.42 0.03 0.11
-3.4: 0.87 0.47 0.03 0.13
-3.2: 0.93 0.52 0.03 0.14
-3.0: 1.06 0.60 0.03 0.16
-2.8: 0.91 0.52 0.03 0.12
-2.6: 0.81 0.47 0.03 0.09
-2.4: 0.77 0.46 0.03 0.08
-2.2: 0.80 0.49 0.02 0.07
-2.0: 0.84 0.53 0.03 0.07
-1.8: 0.85 0.54 0.03 0.06
-1.6: 0.84 0.55 0.03 0.05
-1.4: 0.82 0.55 0.03 0.04
-1.2: 0.83 0.57 0.02 0.03
-1.0: 0.78 0.55 0.02 0.03
-0.8: 0.82 0.59 0.02 0.02
-0.6: 1.06 0.78 0.02 0.02
-0.4: 0.95 0.70 0.02 0.02
-0.2: 0.62 0.46 0.01 0.01
0.0: 0.14 0.11 0.00 0.00
0.2: 0.01 0.01 0.00 0.00
2.2: 0.02 0.00 0.00 0.01
2.4: 0.14 0.02 0.01 0.09
2.6: 0.32 0.04 0.02 0.21
2.8: 0.42 0.05 0.03 0.28
3.0: 0.52 0.07 0.03 0.35
3.2: 0.69 0.09 0.05 0.44
3.4: 0.79 0.12 0.07 0.48
3.6: 0.62 0.11 0.06 0.38
3.8: 0.74 0.12 0.08 0.44
4.0: 0.54 0.08 0.12 0.26
4.2: 0.58 0.09 0.20 0.22
4.4: 0.62 0.10 0.22 0.22
4.6: 0.66 0.11 0.20 0.26
4.8: 0.56 0.09 0.20 0.19
5.0: 0.54 0.08 0.20 0.17
5.2: 0.57 0.09 0.20 0.18
5.4: 0.59 0.10 0.18 0.20
5.6: 0.57 0.11 0.13 0.24
5.8: 0.52 0.11 0.07 0.25

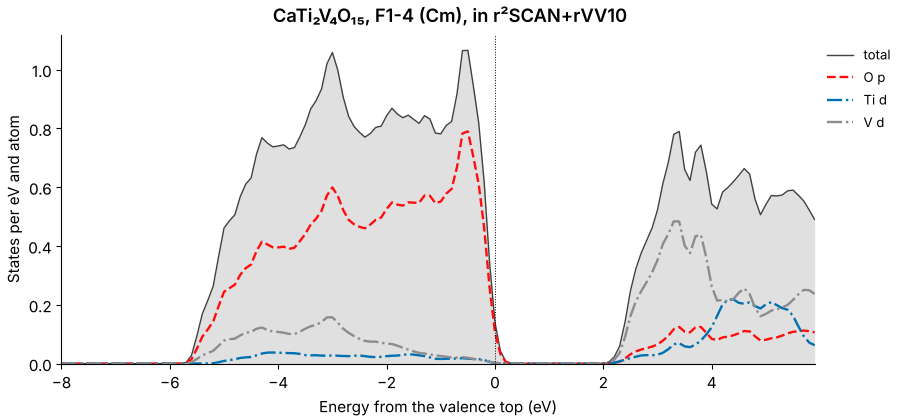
Density of states of F1-4, smeared by 0.1 eV. The gap on the k-mesh is 2.27 eV. The valence top has most weight on O p, and the conduction bottom on V d. No bands along a path were calculated for this cell of 44 atoms.

F1-SQS, a special quasirandom structure of polymorph F1, has 44 atoms in the cell that was calculated.
Relaxed:
P1; a 3.684, b 7.388, c 20.681, α 96.7, β 90.4, γ 104.4
Ca 0.773 0.557 0.904
Ca 0.234 0.453 0.099
Ti 0.157 0.318 0.527
Ti 0.779 0.555 0.623
Ti 0.919 0.842 0.050
Ti 0.212 0.452 0.378
V 0.070 0.146 0.948
V 0.592 0.213 0.736
V 0.459 0.934 0.845
V 0.921 0.974 0.635
V 0.833 0.677 0.477
V 0.425 0.797 0.267
V 0.081 0.053 0.365
V 0.573 0.063 0.154
O 0.254 0.510 0.605
O 0.063 0.119 0.567
O 0.696 0.398 0.530
O 0.346 0.706 0.852
O 0.064 0.149 0.710
O 0.182 0.372 0.932
O 0.545 0.097 0.928
O 0.888 0.775 0.677
O 0.993 0.997 0.857
O 0.868 0.763 0.560
O 0.917 0.840 0.965
O 0.476 0.966 0.765
O 0.687 0.385 0.685
O 0.647 0.330 0.807
O 0.491 0.997 0.638
O 0.008 0.011 0.146
O 0.802 0.598 0.059
O 0.450 0.902 0.075
O 0.128 0.232 0.318
O 0.925 0.852 0.293
O 0.925 0.859 0.439
O 0.729 0.483 0.401
O 0.657 0.290 0.146
O 0.291 0.600 0.472
O 0.086 0.170 0.029
O 0.105 0.222 0.436
O 0.296 0.626 0.323
O 0.503 0.026 0.235
O 0.504 0.009 0.366
O 0.372 0.662 0.199
Ca has 6 O at 2.25–2.45 Å; Ti has 5 or 6 O at 1.74–2.19 Å, not counting any longer bonds; V has 5 or 6 O at 1.60–2.07 Å, not counting any longer bonds; Ti–V contacts of 2.85 Å.
By those neighbours, the Ca polyhedra share edges with one another and form chains; the Ti polyhedra share corners and edges with one another and form chains; the V polyhedra share corners and edges with one another and form chains. All the bonds between cations and anions together form a three-dimensional network.
Volume 12.30 Å³/atom. Energy +41.1 meV/atom above DFT's lowest, where the learned potential had +43.6 above its own lowest of these.
On the final k-mesh, 7×3×1, the largest force is 0.052 eV/Å.
The gap is 1.53 eV, and the smallest direct one 1.73 eV.
The valence top lies at k = (0.429, 0.000, 0.000) in the calculated cell's axes, and is 94% O p and 4% V d. Its inverse masses along x, y and z are 0.44, 0.01 and 0.28 per electron mass.
The conduction bottom lies at k = (0.000, 0.000, 0.000) in the calculated cell's axes, and is 81% V d, 12% O p and 5% Ti d. Its inverse masses along x, y and z are 0.51, 0.12 and 0.00 per electron mass.
The relaxation and the bands in r²SCAN+rVV10 took 4952 s on 16 CPU cores (AMD EPYC).
In our DFT code, on that code's own k-mesh, r²SCAN without rVV10 gives a gap of 1.57 eV and the hybrid with 23.0% exact exchange 3.41 eV. That share is 1/ε∞, with ε∞ = 4.35 from r²SCAN's linear response for S12, since this one's own ε∞ wasn't calculated. Adding the shift gives 3.37 eV.

F2-1, one ordering of polymorph F2, has 44 atoms in the cell that was calculated.
Its relaxation, from the learned potential's structure, with the volume in Å³/atom, the pressure in GPa, the largest force in eV/Å and the energy in meV/atom above the last step's:
12.393 -0.78 0.413 +1.98
12.147 +0.66 0.412 +2.20
12.270 +0.24 0.111 +0.13
12.283 -0.03 0.140 +0.28
12.286 +0.03 0.055 +0.07
12.286 +0.03 0.051 +0.07
12.280 +0.07 0.013 0.00
Relaxed:
C2/m; a 14.986, b 3.603, c 20.382, α 90.0, β 100.9, γ 90.0
Ca 4i 0.105 0.000 0.603
Ti 4i 0.223 0.000 0.873
Ti 4i 0.418 0.000 0.861
V 4i 0.380 0.000 0.557
V 4i 0.006 0.000 0.765
V 4i 0.145 0.500 0.974
V 4i 0.292 0.500 0.651
O 4i 0.208 0.500 0.898
O 4i 0.040 0.500 0.940
O 4i 0.181 0.000 0.970
O 4i 0.185 0.500 0.664
O 4i 0.478 0.000 0.780
O 4i 0.493 0.000 0.573
O 4i 0.290 0.000 0.619
O 4i 0.300 0.000 0.816
O 4i 0.362 0.500 0.576
O 4i 0.352 0.000 0.939
O 4i 0.152 0.500 0.526
O 4i 0.362 0.500 0.722
O 4i 0.112 0.000 0.813
O 4i 0.027 0.000 0.691
O 4i 0.446 0.500 0.857
Ca has 8 O at 2.32–2.72 Å; Ti has 6 O at 1.79–2.20 Å; V has 5 O at 1.61–2.18 Å (uncounted ones from 2.23); Ti–Ti contacts of 2.97 Å.
By those neighbours, the Ca polyhedra share faces with one another and form chains; the Ti polyhedra share corners and edges with one another and form chains; the V polyhedra share corners and edges with one another and form chains. All the bonds between cations and anions together form a three-dimensional network.

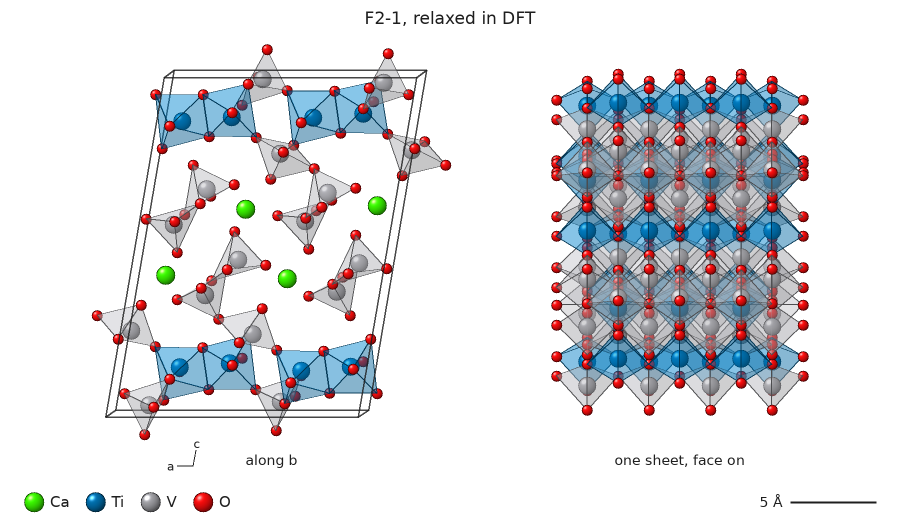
F2-1, relaxed in DFT, seen along b (left) and as one sheet, face on (right), with its conventional cell outlined. Polyhedra are drawn round Ti and V, and the bonds of Ca are left out.

Volume 12.28 Å³/atom. Energy +9.5 meV/atom above DFT's lowest, where the learned potential had +4.7 above its own lowest of these.
On the final k-mesh, 7×3×1, the largest force is 0.031 eV/Å.
The gap is 2.36 eV, and the smallest direct one 2.49 eV.
The valence top lies at k = (0.429, 0.000, 0.000) in the calculated cell's axes, and is 96% O p. Its inverse masses along x, y and z are 0.32, 0.15 and 0.06 per electron mass.
The conduction bottom lies at k = (0.000, 0.333, 0.000) in the calculated cell's axes, and is 70% V d, 19% Ti d and 10% O p. Its inverse masses along x, y and z are 0.05, 0.80 and -0.01 per electron mass.
The relaxation and the bands in r²SCAN+rVV10 took 4593 s on 16 CPU cores (Intel(R) Xeon(R) Processor).
In our DFT code, on that code's own k-mesh, r²SCAN without rVV10 gives a gap of 2.38 eV and the hybrid with 23.0% exact exchange 4.30 eV. That share is 1/ε∞, with ε∞ = 4.35 from r²SCAN's linear response for S12, since this one's own ε∞ wasn't calculated. Adding the shift gives 4.29 eV.
The density of states per eV and atom, smeared by 0.1 eV, against the energy in eV from the valence top. An orbital's share counts only what lies in the atoms' spheres. Energies with no states are left out. Columns: total, O p, Ti d, V d.
-5.6: 0.02 0.01 0.00 0.00
-5.4: 0.15 0.08 0.00 0.02
-5.2: 0.24 0.13 0.00 0.04
-5.0: 0.27 0.15 0.01 0.04
-4.8: 0.59 0.31 0.02 0.09
-4.6: 0.88 0.47 0.03 0.14
-4.4: 0.70 0.37 0.03 0.12
-4.2: 0.63 0.34 0.03 0.10
-4.0: 0.84 0.45 0.04 0.12
-3.8: 0.94 0.50 0.04 0.15
-3.6: 0.81 0.44 0.03 0.12
-3.4: 0.75 0.41 0.03 0.11
-3.2: 0.79 0.44 0.03 0.11
-3.0: 0.78 0.44 0.03 0.10
-2.8: 0.84 0.48 0.03 0.11
-2.6: 0.93 0.54 0.03 0.11
-2.4: 1.02 0.61 0.03 0.11
-2.2: 0.92 0.56 0.03 0.09
-2.0: 0.84 0.52 0.03 0.07
-1.8: 0.82 0.52 0.03 0.06
-1.6: 0.80 0.52 0.03 0.05
-1.4: 0.77 0.52 0.02 0.04
-1.2: 0.82 0.56 0.02 0.04
-1.0: 0.83 0.59 0.01 0.03
-0.8: 0.88 0.64 0.01 0.02
-0.6: 0.90 0.66 0.01 0.02
-0.4: 0.82 0.62 0.01 0.01
-0.2: 0.63 0.47 0.01 0.01
0.0: 0.27 0.21 0.00 0.00
0.2: 0.01 0.01 0.00 0.00
2.2: 0.01 0.00 0.00 0.00
2.4: 0.07 0.01 0.01 0.04
2.6: 0.24 0.03 0.02 0.16
2.8: 0.56 0.07 0.04 0.38
3.0: 0.44 0.06 0.02 0.30
3.2: 0.44 0.06 0.02 0.29
3.4: 0.78 0.12 0.06 0.49
3.6: 0.81 0.13 0.09 0.48
3.8: 0.73 0.12 0.07 0.44
4.0: 0.59 0.09 0.13 0.29
4.2: 0.64 0.09 0.23 0.23
4.4: 0.88 0.14 0.30 0.32
4.6: 0.69 0.12 0.25 0.23
4.8: 0.54 0.09 0.22 0.16
5.0: 0.33 0.05 0.14 0.09
5.2: 0.55 0.09 0.17 0.18
5.4: 0.56 0.10 0.12 0.23
5.6: 0.56 0.11 0.14 0.21
5.8: 0.50 0.10 0.09 0.22
6.0: 0.48 0.11 0.06 0.23

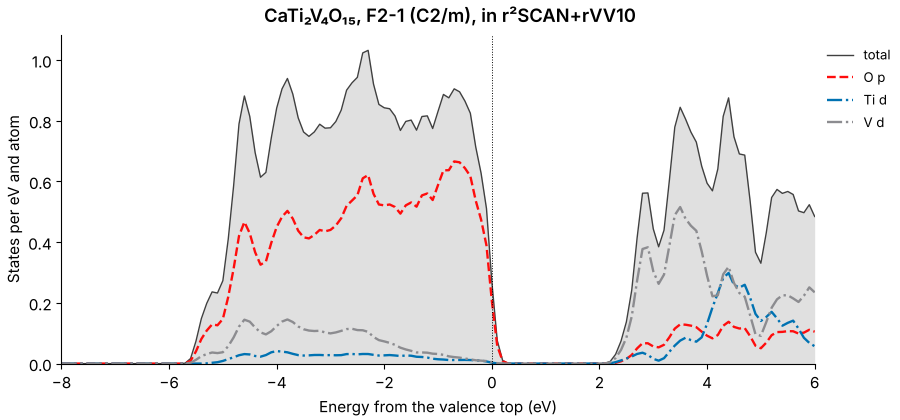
Density of states of F2-1, smeared by 0.1 eV. The gap on the k-mesh is 2.36 eV. The valence top has most weight on O p, and the conduction bottom on V d. No bands along a path were calculated for this cell of 44 atoms.

F2-3, an ordering of polymorph F2, has 44 atoms in the cell that was calculated.
Its relaxation, from the learned potential's structure, with the volume in Å³/atom, the pressure in GPa, the largest force in eV/Å and the energy in meV/atom above the last step's:
12.365 -0.82 0.568 +2.61
12.129 +0.62 0.566 +2.68
12.258 -0.03 0.405 +0.76
12.210 +0.42 0.247 +0.52
12.234 +0.17 0.119 +0.12
12.248 +0.03 0.071 +0.02
12.238 +0.03 0.050 0.00
12.226 +0.13 0.039 0.00
Relaxed:
P1; a 3.603, b 7.673, c 20.394, α 98.4, β 95.1, γ 103.5
Ca 0.000 0.895 0.604
Ca 0.004 0.109 0.397
Ti 0.145 0.917 0.873
Ti 0.943 0.524 0.861
Ti 0.181 0.832 0.025
Ti 0.061 0.492 0.128
V 0.678 0.298 0.555
V 0.259 0.250 0.766
V 0.825 0.172 0.976
V 0.359 0.567 0.650
V 0.737 0.742 0.233
V 0.324 0.705 0.443
V 0.876 0.082 0.131
V 0.643 0.434 0.350
O 0.688 0.978 0.898
O 0.896 0.350 0.941
O 0.285 0.097 0.973
O 0.479 0.794 0.663
O 0.801 0.321 0.780
O 0.582 0.089 0.572
O 0.830 0.540 0.618
O 0.012 0.711 0.814
O 0.215 0.355 0.575
O 0.083 0.727 0.936
O 0.374 0.723 0.525
O 0.360 0.498 0.721
O 0.199 0.083 0.813
O 0.164 0.136 0.690
O 0.408 0.459 0.857
O 0.171 0.460 0.381
O 0.419 0.914 0.425
O 0.786 0.649 0.423
O 0.988 0.269 0.186
O 0.199 0.680 0.218
O 0.105 0.641 0.066
O 0.329 0.044 0.110
O 0.522 0.207 0.335
O 0.726 0.916 0.033
O 0.629 0.282 0.473
O 0.914 0.266 0.064
O 0.790 0.905 0.180
O 0.645 0.509 0.280
O 0.585 0.518 0.149
O 0.838 0.870 0.305
Ca has 8 O at 2.29–2.71 Å; Ti has 5 or 6 O at 1.77–2.25 Å, not counting any longer bonds; V has 4 to 6 O at 1.60–2.17 Å (uncounted ones from 2.20); Ti–Ti contacts of 2.90 Å.
By those neighbours, the Ca polyhedra share faces with one another and form chains; the Ti polyhedra share corners and edges with one another and form chains; the V polyhedra share corners and edges with one another and form chains. All the bonds between cations and anions together form a three-dimensional network.

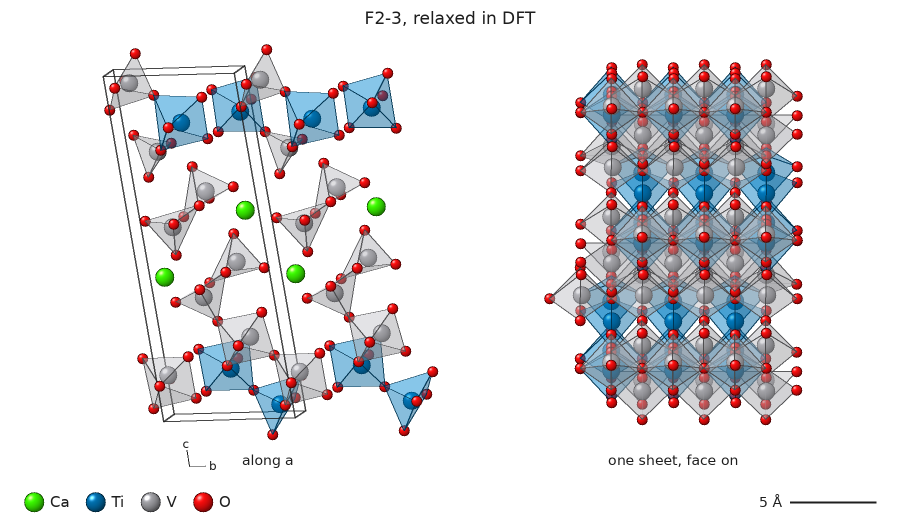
F2-3, relaxed in DFT, seen along a (left) and as one sheet, face on (right), with its conventional cell outlined. Polyhedra are drawn round Ti and V, and the bonds of Ca are left out.

Volume 12.23 Å³/atom. Energy +12.2 meV/atom above DFT's lowest, where the learned potential had +7.5 above its own lowest of these.
On the final k-mesh, 7×3×1, the largest force is 0.055 eV/Å.
The gap is 1.44 eV, and the smallest direct one 1.60 eV.
The valence top lies at k = (0.429, 0.000, 0.000) in the calculated cell's axes, and is 95% O p. Its inverse masses along x, y and z are 0.18, 0.14 and 0.01 per electron mass.
The conduction bottom lies at k = (0.000, 0.333, 0.000) in the calculated cell's axes, and is 92% V d and 5% O p. Its inverse masses along x, y and z are 1.31, 0.01 and 0.00 per electron mass.
The relaxation and the bands in r²SCAN+rVV10 took 8509 s on 16 CPU cores (Intel(R) Xeon(R) Processor @ 2.80GHz).
In our DFT code, on that code's own k-mesh, r²SCAN without rVV10 gives a gap of 1.45 eV and the hybrid with 23.0% exact exchange 3.29 eV. That share is 1/ε∞, with ε∞ = 4.35 from r²SCAN's linear response for S12, since this one's own ε∞ wasn't calculated. Adding the shift gives 3.27 eV.
The density of states per eV and atom, smeared by 0.1 eV, against the energy in eV from the valence top. An orbital's share counts only what lies in the atoms' spheres. Energies with no states are left out. Columns: total, O p, Ti d, V d.
-5.8: 0.05 0.03 0.00 0.01
-5.6: 0.15 0.08 0.00 0.02
-5.4: 0.22 0.12 0.00 0.04
-5.2: 0.47 0.25 0.01 0.09
-5.0: 0.52 0.28 0.01 0.08
-4.8: 0.62 0.32 0.02 0.10
-4.6: 0.69 0.36 0.02 0.11
-4.4: 0.68 0.36 0.03 0.11
-4.2: 0.75 0.40 0.03 0.12
-4.0: 0.85 0.46 0.04 0.13
-3.8: 0.92 0.50 0.05 0.13
-3.6: 0.77 0.42 0.03 0.11
-3.4: 0.77 0.43 0.03 0.10
-3.2: 0.83 0.47 0.03 0.10
-3.0: 0.88 0.51 0.03 0.11
-2.8: 0.89 0.52 0.03 0.11
-2.6: 0.92 0.54 0.03 0.10
-2.4: 0.99 0.60 0.03 0.10
-2.2: 0.86 0.53 0.03 0.08
-2.0: 0.77 0.49 0.03 0.06
-1.8: 0.79 0.51 0.03 0.05
-1.6: 0.84 0.56 0.03 0.04
-1.4: 0.78 0.53 0.02 0.03
-1.2: 0.83 0.58 0.02 0.03
-1.0: 0.91 0.66 0.01 0.03
-0.8: 0.81 0.60 0.01 0.02
-0.6: 0.76 0.57 0.01 0.01
-0.4: 0.60 0.45 0.01 0.01
-0.2: 0.41 0.31 0.01 0.01
0.0: 0.13 0.10 0.00 0.00
0.2: 0.01 0.01 0.00 0.00
1.4: 0.02 0.00 0.00 0.02
1.6: 0.04 0.00 0.00 0.03
1.8: 0.03 0.00 0.00 0.02
2.0: 0.02 0.00 0.00 0.01
2.2: 0.11 0.01 0.00 0.07
2.4: 0.16 0.02 0.01 0.11
2.6: 0.35 0.04 0.01 0.24
2.8: 0.63 0.09 0.03 0.42
3.0: 0.56 0.09 0.02 0.37
3.2: 0.70 0.11 0.04 0.45
3.4: 0.71 0.11 0.07 0.44
3.6: 0.81 0.12 0.13 0.44
3.8: 0.61 0.10 0.12 0.31
4.0: 0.64 0.10 0.18 0.27
4.2: 0.70 0.11 0.24 0.25
4.4: 0.65 0.11 0.23 0.22
4.6: 0.46 0.07 0.18 0.14
4.8: 0.47 0.08 0.19 0.14
5.0: 0.55 0.09 0.18 0.17
5.2: 0.49 0.09 0.15 0.17
5.4: 0.49 0.09 0.13 0.18
5.6: 0.55 0.11 0.12 0.22
5.8: 0.45 0.09 0.07 0.20

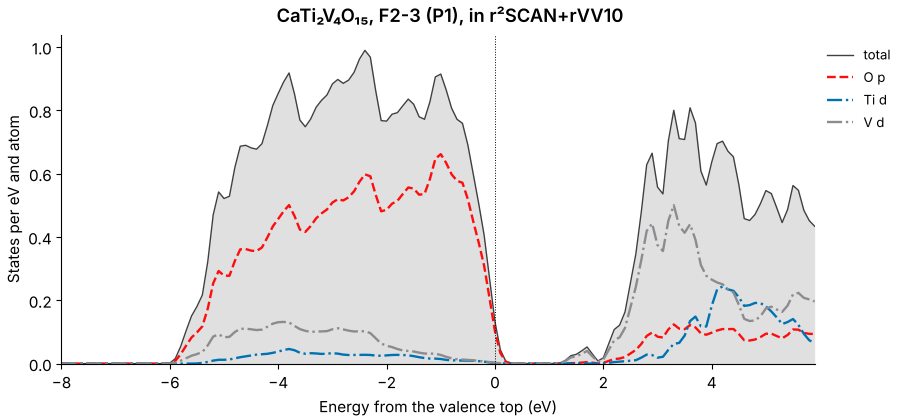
Density of states of F2-3, smeared by 0.1 eV. The gap on the k-mesh is 1.44 eV. The valence top has most weight on O p, and the conduction bottom on V d. No bands along a path were calculated for this cell of 44 atoms.

F2-9, an ordering of polymorph F2, has 44 atoms in the cell that was calculated.
Relaxed:
P1; a 3.624, b 7.627, c 20.589, α 98.2, β 95.0, γ 103.6
Ca 0.004 0.901 0.602
Ca 0.005 0.113 0.396
Ti 0.265 0.263 0.761
Ti 0.817 0.159 0.976
Ti 0.933 0.495 0.869
Ti 0.056 0.481 0.133
V 0.679 0.298 0.552
V 0.357 0.561 0.647
V 0.150 0.926 0.872
V 0.180 0.827 0.026
V 0.736 0.747 0.233
V 0.322 0.705 0.440
V 0.900 0.088 0.131
V 0.643 0.438 0.347
O 0.676 0.952 0.899
O 0.893 0.348 0.937
O 0.274 0.074 0.974
O 0.475 0.787 0.657
O 0.805 0.318 0.788
O 0.581 0.086 0.567
O 0.827 0.532 0.617
O 0.025 0.724 0.824
O 0.216 0.354 0.571
O 0.087 0.718 0.949
O 0.368 0.720 0.521
O 0.362 0.499 0.720
O 0.200 0.077 0.821
O 0.159 0.124 0.687
O 0.425 0.490 0.858
O 0.171 0.462 0.378
O 0.418 0.916 0.423
O 0.784 0.650 0.420
O 0.006 0.277 0.188
O 0.198 0.680 0.218
O 0.118 0.658 0.070
O 0.332 0.047 0.111
O 0.523 0.210 0.334
O 0.725 0.908 0.037
O 0.633 0.287 0.470
O 0.913 0.268 0.068
O 0.789 0.910 0.180
O 0.646 0.511 0.277
O 0.588 0.527 0.146
O 0.838 0.876 0.304
Ca has 5 or 8 O at 2.20–2.68 Å (uncounted ones from 2.65); Ti has 5 or 6 O at 1.68–2.12 Å, not counting any longer bonds; V has 4 to 6 O at 1.61–2.17 Å (uncounted ones from 2.20); Ti–V contacts of 2.92 Å.
By those neighbours, the Ca polyhedra share edges and faces with one another and form chains; the Ti polyhedra share corners with one another and form chains; the V polyhedra share corners and edges with one another and form chains. All the bonds between cations and anions together form a three-dimensional network.
Volume 12.35 Å³/atom. Energy +21.7 meV/atom above DFT's lowest, where the learned potential had +15.2 above its own lowest of these.
On the final k-mesh, 7×3×1, the largest force is 0.057 eV/Å.
The gap is 1.45 eV, and the smallest direct one 1.46 eV.
The valence top lies at k = (0.000, 0.000, 0.000) in the calculated cell's axes, and is 90% O p and 5% Ti p. Its inverse masses along x, y and z are 0.74, 0.05 and 0.01 per electron mass.
The conduction bottom lies at k = (0.000, 0.333, 0.000) in the calculated cell's axes, and is 87% V d and 10% O p. Its inverse masses along x, y and z are 0.90, 0.02 and 0.00 per electron mass.
The relaxation and the bands in r²SCAN+rVV10 took 5339 s on 16 CPU cores (AMD EPYC).
In our DFT code, on that code's own k-mesh, r²SCAN without rVV10 gives a gap of 1.46 eV and the hybrid with 23.0% exact exchange 3.23 eV. That share is 1/ε∞, with ε∞ = 4.35 from r²SCAN's linear response for S12, since this one's own ε∞ wasn't calculated. Adding the shift gives 3.22 eV.

F3-1, one ordering of polymorph F3, has 44 atoms in the cell that was calculated.
Its relaxation, from the learned potential's structure, with the volume in Å³/atom, the pressure in GPa, the largest force in eV/Å and the energy in meV/atom above the last step's:
12.058 -0.89 0.489 +2.27
11.863 -0.45 0.446 +1.63
11.681 +0.30 0.154 +0.59
11.700 +0.15 0.231 +0.57
11.693 +0.24 0.085 +0.07
11.704 -0.22 0.101 +0.14
11.682 +0.04 0.026 0.00
Relaxed:
P-1; a 5.028, b 7.210, c 15.152, α 97.0, β 90.1, γ 109.3
Ca 2i 0.730 0.259 0.506
Ti 2i 0.997 0.315 0.940
Ti 2i 0.496 0.815 0.940
V 2i 0.752 0.339 0.770
V 2i 0.208 0.142 0.650
V 2i 0.751 0.159 0.227
V 2i 0.711 0.650 0.650
O 2i 0.439 0.727 0.636
O 2i 0.512 0.387 0.673
O 2i 0.708 0.935 0.451
O 2i 0.980 0.733 0.188
O 2i 0.537 0.910 0.262
O 2i 0.825 0.408 0.049
O 2i 0.643 0.405 0.864
O 2i 0.251 0.251 0.000
O 2i 0.961 0.593 0.738
O 2i 0.949 0.233 0.635
O 2i 0.993 0.896 0.684
O 2i 0.187 0.402 0.452
O 2i 0.485 0.237 0.188
O 2i 0.324 0.908 0.049
O 2i 0.147 0.908 0.867
Ca has 6 O at 2.31–2.38 Å; Ti has 5 O at 1.78–2.01 Å, not counting any longer bonds; V has 5 O at 1.60–2.04 Å, not counting any longer bonds; Ti–Ti contacts of 3.03 Å; Ti–V contacts of 2.88–2.90 Å.
By those neighbours, the Ca polyhedra share edges with one another and form chains; the Ti polyhedra share corners and edges with one another and form sheets; the V polyhedra share corners and edges with one another and form chains. All the bonds between cations and anions together form a three-dimensional network.

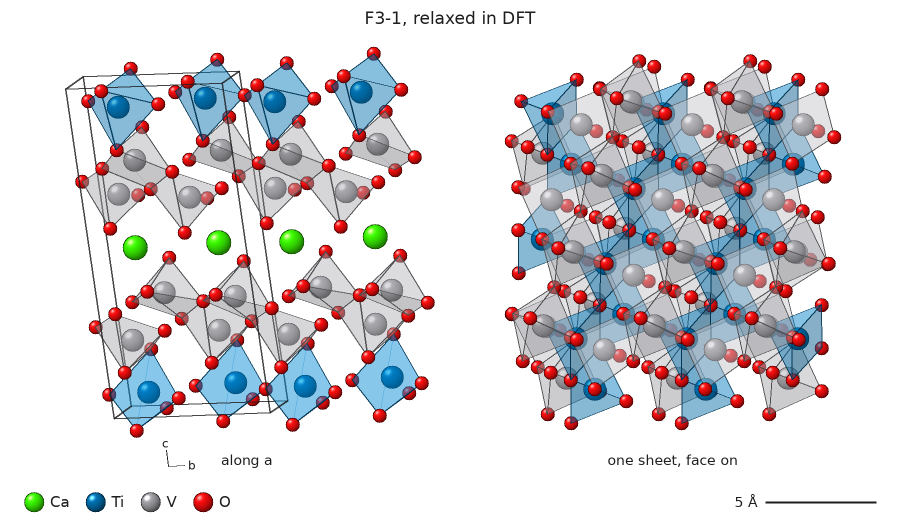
F3-1, relaxed in DFT, seen along a (left) and as one sheet, face on (right), with its conventional cell outlined. Polyhedra are drawn round Ti and V, and the bonds of Ca are left out.

Volume 11.68 Å³/atom. Energy +4.0 meV/atom above DFT's lowest, where the learned potential had +1.0 above its own lowest of these.
On the final k-mesh, 5×4×2, the largest force is 0.024 eV/Å.
The gap is 2.71 eV, and the smallest direct one 2.75 eV.
The valence top lies at k = (0.000, 0.000, 0.000) in the calculated cell's axes, and is 97% O p. Its inverse masses along x, y and z are 0.58, 0.23 and 0.04 per electron mass.
The conduction bottom lies at k = (0.400, 0.250, 0.000) in the calculated cell's axes, and is 84% V d and 12% O p. Its inverse masses along x, y and z are 0.15, 0.47 and 0.03 per electron mass.
The relaxation and the bands in r²SCAN+rVV10 took 4608 s on 16 CPU cores (AMD EPYC).
In our DFT code, on that code's own k-mesh, r²SCAN without rVV10 gives a gap of 2.73 eV and the hybrid with 23.0% exact exchange 4.75 eV. That share is 1/ε∞, with ε∞ = 4.35 from r²SCAN's linear response for S12, since this one's own ε∞ wasn't calculated. Adding the shift gives 4.73 eV.
The density of states per eV and atom, smeared by 0.1 eV, against the energy in eV from the valence top. An orbital's share counts only what lies in the atoms' spheres. Energies with no states are left out. Columns: total, O p, Ti d, V d.
-5.4: 0.15 0.08 0.00 0.03
-5.2: 0.31 0.17 0.00 0.05
-5.0: 0.23 0.12 0.00 0.04
-4.8: 0.38 0.20 0.01 0.06
-4.6: 0.77 0.40 0.02 0.12
-4.4: 0.75 0.39 0.03 0.11
-4.2: 0.90 0.46 0.04 0.13
-4.0: 0.80 0.42 0.04 0.11
-3.8: 1.08 0.58 0.07 0.14
-3.6: 0.93 0.50 0.05 0.13
-3.4: 0.90 0.50 0.04 0.13
-3.2: 0.93 0.52 0.03 0.14
-3.0: 0.97 0.56 0.03 0.13
-2.8: 0.86 0.50 0.02 0.11
-2.6: 0.81 0.48 0.02 0.09
-2.4: 0.83 0.50 0.02 0.08
-2.2: 0.80 0.50 0.02 0.07
-2.0: 0.75 0.47 0.02 0.06
-1.8: 0.90 0.58 0.03 0.07
-1.6: 0.87 0.57 0.02 0.05
-1.4: 0.74 0.50 0.02 0.04
-1.2: 0.71 0.49 0.02 0.02
-1.0: 1.04 0.75 0.02 0.03
-0.8: 1.15 0.85 0.01 0.03
-0.6: 0.95 0.71 0.01 0.02
-0.4: 0.56 0.43 0.00 0.01
-0.2: 0.30 0.23 0.00 0.00
0.0: 0.11 0.08 0.00 0.00
2.6: 0.15 0.02 0.00 0.11
2.8: 0.92 0.11 0.03 0.65
3.0: 0.70 0.10 0.03 0.47
3.2: 0.37 0.06 0.01 0.25
3.4: 0.50 0.08 0.02 0.33
3.6: 0.96 0.15 0.13 0.55
3.8: 0.96 0.15 0.21 0.47
4.0: 1.04 0.17 0.23 0.49
4.2: 0.73 0.13 0.19 0.31
4.4: 0.49 0.07 0.25 0.11
4.6: 0.27 0.04 0.15 0.05
4.8: 0.24 0.04 0.10 0.07
5.0: 0.54 0.09 0.15 0.20
5.2: 0.74 0.13 0.18 0.29
5.4: 0.58 0.11 0.16 0.21
5.6: 0.47 0.09 0.18 0.14
5.8: 0.45 0.08 0.18 0.13
6.0: 0.39 0.08 0.11 0.14

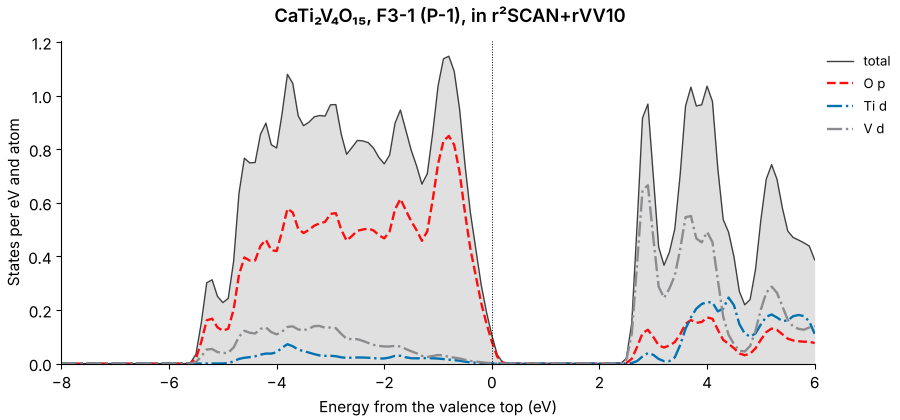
Density of states of F3-1, smeared by 0.1 eV. The gap on the k-mesh is 2.71 eV. The valence top has most weight on O p, and the conduction bottom on V d. No bands along a path were calculated for this cell of 44 atoms.

S119, an ordered state, has 22 atoms in the cell that was calculated.
Relaxed:
C2/m; a 10.101, b 3.610, c 17.575, α 90.0, β 96.2, γ 90.0
Ca 2c 0.000 0.000 0.500
Ti 4i 0.665 0.500 0.048
V 4i 0.578 0.500 0.237
V 4i 0.686 0.000 0.372
O 4i 0.615 0.000 0.454
O 4i 0.645 0.500 0.346
O 4i 0.847 0.000 0.392
O 4i 0.578 0.500 0.782
O 4i 0.883 0.500 0.738
O 4i 0.777 0.500 0.958
O 4i 0.647 0.500 0.149
O 2a 0.000 0.000 0.000
Ca has 6 O at 2.32–2.34 Å; Ti has 5 O at 1.78–2.04 Å, not counting any longer bonds; V has 5 O at 1.58–1.99 Å, not counting any longer bonds.
By those neighbours, the Ca polyhedra share edges with one another and form chains; the Ti polyhedra share corners and edges with one another and form sheets; the V polyhedra share corners and edges with one another and form chains. All the bonds between cations and anions together form a three-dimensional network.
Volume 14.48 Å³/atom. Energy +34.0 meV/atom above DFT's lowest, where the learned potential had +19.6 above its own lowest of these.
On the final k-mesh, 7×5×2, the largest force is 0.029 eV/Å.
The gap is 2.86 eV, and the smallest direct one 2.89 eV.
The valence top lies at k = (0.286, 0.000, 0.000) in the calculated cell's axes, and is 96% O p. Its inverse masses along x, y and z are 0.15, 0.21 and 0.16 per electron mass.
The conduction bottom lies at Γ, and is 57% V d, 34% Ti d and 6% O p. Its inverse masses along x, y and z are 0.12, 0.72 and 0.06 per electron mass.
The relaxation and the bands in r²SCAN+rVV10 took 2143 s on 16 CPU cores (Intel(R) Xeon(R) Processor @ 2.80GHz).
In our DFT code, on that code's own k-mesh, r²SCAN without rVV10 gives a gap of 2.87 eV and the hybrid with 23.0% exact exchange 4.96 eV. That share is 1/ε∞, with ε∞ = 4.35 from r²SCAN's linear response for S12, since this one's own ε∞ wasn't calculated. Adding the shift gives 4.95 eV.

S12, an ordered state, has 22 atoms in the cell that was calculated.
Its relaxation, from the learned potential's structure, with the volume in Å³/atom, the pressure in GPa, the largest force in eV/Å and the energy in meV/atom above the last step's:
14.280 -0.68 0.300 +0.59
13.996 -0.02 0.307 +1.52
14.153 +0.18 0.052 +0.12
14.188 +0.13 0.033 0.00
Relaxed:
C2; a 15.128, b 5.340, c 9.061, α 90.0, β 121.5, γ 90.0
Ca 2a 0.000 0.389 0.000
Ti 4c 0.074 0.508 0.398
V 4c 0.085 0.974 0.860
V 4c 0.781 0.018 0.337
O 4c 0.850 0.808 0.496
O 4c 0.378 0.551 0.943
O 4c 0.807 0.978 0.171
O 4c 0.181 0.305 0.575
O 2b 0.000 0.533 0.500
O 4c 0.653 0.988 0.265
O 4c 0.003 0.201 0.261
O 4c 0.028 0.680 0.821
Ca has 8 O at 2.37–2.55 Å; Ti has 6 O at 1.79–2.10 Å; V has 4 O at 1.62–1.80 Å.
By those neighbours, no two Ca share an anion; the Ti polyhedra share corners with one another and form isolated groups; the V polyhedra share corners with one another and form isolated groups. All the bonds between cations and anions together form a three-dimensional network.

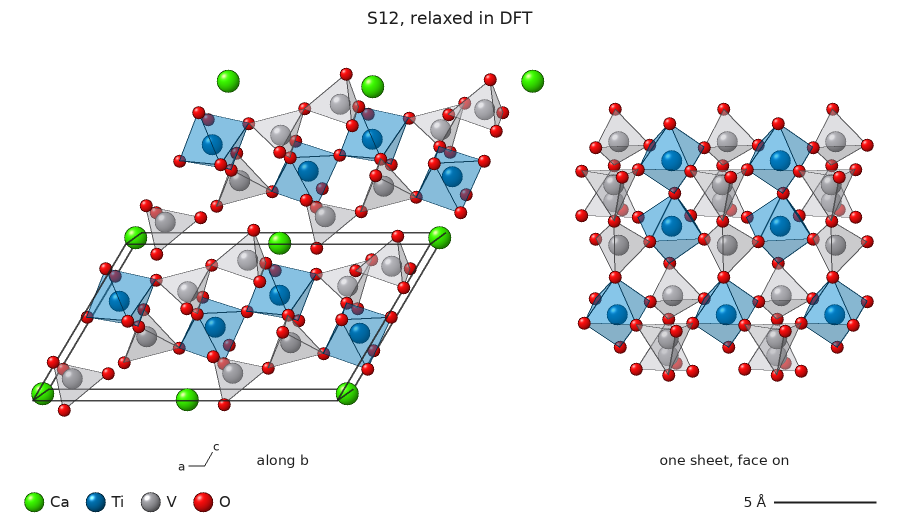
S12, relaxed in DFT, seen along b (left) and as one sheet, face on (right), with its conventional cell outlined. Polyhedra are drawn round Ti and V, and the bonds of Ca are left out.

Volume 14.19 Å³/atom. Energy 0.0 meV/atom above DFT's lowest, where the learned potential had +8.3 above its own lowest of these.
On the final k-mesh, 5×3×3, the largest force is 0.033 eV/Å.
The gap is 2.86 eV, and the smallest direct one 2.93 eV.
The valence top lies at M_2, and is 98% O p. Its inverse masses along x, y and z are 0.21, 0.50 and 0.27 per electron mass.
The conduction bottom lies at A, and is 48% V d, 44% Ti d and 6% O p. Its inverse masses along x, y and z are 0.94, 0.08 and 0.05 per electron mass.
The relaxation and the bands in r²SCAN+rVV10 took 1887 s on 16 CPU cores (Intel(R) Xeon(R) Processor @ 2.80GHz).
In our DFT code, on that code's own k-mesh, r²SCAN without rVV10 gives a gap of 2.89 eV and the hybrid with 23.0% exact exchange 4.84 eV. That share is 1/ε∞, with ε∞ = 4.35 from r²SCAN's linear response for this state. Adding the shift gives 4.81 eV.
The bands nearest the valence top, in eV from it:
Γ: -0.78 -0.71 -0.49 -0.47 -0.33 -0.28 -0.26 -0.12 2.89 2.93 3.04 3.37 3.57 3.62 3.72 3.99
C: -0.85 -0.82 -0.69 -0.58 -0.53 -0.48 -0.35 -0.15 3.08 3.42 3.52 3.53 3.64 3.72 3.84 3.93
C_2: -0.85 -0.82 -0.69 -0.58 -0.53 -0.48 -0.35 -0.15 3.08 3.42 3.52 3.53 3.64 3.72 3.84 3.93
Y_2: -0.84 -0.60 -0.57 -0.48 -0.41 -0.34 -0.26 -0.07 2.94 3.05 3.29 3.35 3.49 3.77 3.87 3.88
M_2: -0.70 -0.67 -0.50 -0.47 -0.43 -0.39 -0.30 0.02 2.94 3.01 3.38 3.38 3.49 3.76 3.80 3.87
D: -0.76 -0.75 -0.70 -0.63 -0.54 -0.53 -0.45 -0.20 3.06 3.37 3.48 3.60 3.69 3.73 3.84 3.90
D_2: -0.76 -0.75 -0.70 -0.63 -0.54 -0.53 -0.45 -0.20 3.06 3.37 3.48 3.60 3.69 3.73 3.84 3.90
A: -0.68 -0.62 -0.52 -0.48 -0.40 -0.29 -0.20 -0.14 2.87 2.97 3.01 3.43 3.62 3.62 3.83 3.97
L_2: -0.82 -0.76 -0.69 -0.63 -0.58 -0.53 -0.42 -0.17 3.06 3.38 3.46 3.58 3.65 3.78 3.83 3.93
V_2: -0.85 -0.78 -0.69 -0.61 -0.52 -0.49 -0.39 -0.14 3.08 3.39 3.44 3.60 3.64 3.79 3.85 3.93
0.1 of the way from Γ to C: -0.78 -0.70 -0.49 -0.47 -0.33 -0.30 -0.26 -0.12 2.89 2.95 3.06 3.36 3.60 3.63 3.72 3.99
0.2 of the way from Γ to C: -0.76 -0.69 -0.50 -0.47 -0.35 -0.33 -0.27 -0.14 2.90 2.98 3.10 3.35 3.65 3.65 3.74 4.01
0.3 of the way from Γ to C: -0.75 -0.67 -0.55 -0.47 -0.40 -0.33 -0.29 -0.15 2.94 3.02 3.17 3.37 3.67 3.69 3.79 4.02
0.4 of the way from Γ to C: -0.75 -0.66 -0.63 -0.49 -0.43 -0.34 -0.31 -0.16 2.99 3.05 3.23 3.42 3.68 3.73 3.86 4.01
0.5 of the way from Γ to C: -0.82 -0.66 -0.65 -0.54 -0.45 -0.35 -0.35 -0.17 3.07 3.07 3.29 3.48 3.69 3.76 3.90 3.98
0.6 of the way from Γ to C: -0.90 -0.67 -0.62 -0.58 -0.49 -0.39 -0.38 -0.16 3.09 3.16 3.34 3.54 3.71 3.78 3.88 3.95
0.7 of the way from Γ to C: -0.90 -0.71 -0.59 -0.58 -0.52 -0.43 -0.43 -0.16 3.10 3.26 3.38 3.56 3.73 3.78 3.84 3.91
0.8 of the way from Γ to C: -0.86 -0.77 -0.57 -0.57 -0.55 -0.48 -0.45 -0.15 3.10 3.36 3.42 3.58 3.68 3.77 3.86 3.87
0.9 of the way from Γ to C: -0.83 -0.81 -0.62 -0.55 -0.55 -0.52 -0.41 -0.15 3.09 3.41 3.48 3.58 3.63 3.75 3.82 3.92
0.1 of the way from C_2 to Y_2: -0.88 -0.84 -0.73 -0.60 -0.51 -0.45 -0.30 -0.16 3.06 3.42 3.49 3.50 3.66 3.74 3.86 3.91
0.2 of the way from C_2 to Y_2: -0.90 -0.89 -0.74 -0.61 -0.48 -0.41 -0.26 -0.17 3.05 3.39 3.44 3.46 3.68 3.80 3.87 3.87
0.3 of the way from C_2 to Y_2: -0.93 -0.91 -0.74 -0.62 -0.46 -0.36 -0.21 -0.19 3.04 3.35 3.40 3.42 3.70 3.83 3.84 3.90
0.4 of the way from C_2 to Y_2: -0.92 -0.87 -0.73 -0.62 -0.44 -0.33 -0.21 -0.17 3.03 3.29 3.37 3.39 3.71 3.78 3.85 3.96
0.5 of the way from C_2 to Y_2: -0.88 -0.79 -0.72 -0.61 -0.43 -0.30 -0.23 -0.14 3.01 3.22 3.34 3.36 3.69 3.75 3.85 4.01
0.6 of the way from C_2 to Y_2: -0.85 -0.73 -0.69 -0.59 -0.42 -0.29 -0.24 -0.11 3.00 3.17 3.32 3.34 3.65 3.75 3.85 3.96
0.7 of the way from C_2 to Y_2: -0.84 -0.67 -0.65 -0.56 -0.41 -0.30 -0.25 -0.09 2.98 3.12 3.32 3.32 3.59 3.76 3.85 3.93
0.8 of the way from C_2 to Y_2: -0.83 -0.64 -0.61 -0.52 -0.41 -0.32 -0.25 -0.08 2.96 3.08 3.30 3.33 3.54 3.77 3.86 3.90
0.9 of the way from C_2 to Y_2: -0.84 -0.61 -0.58 -0.49 -0.41 -0.34 -0.26 -0.07 2.95 3.06 3.29 3.35 3.50 3.77 3.86 3.88
0.1 of the way from Y_2 to Γ: -0.84 -0.60 -0.57 -0.48 -0.41 -0.34 -0.26 -0.07 2.94 3.04 3.27 3.36 3.49 3.78 3.86 3.89
0.2 of the way from Y_2 to Γ: -0.85 -0.60 -0.57 -0.49 -0.41 -0.33 -0.26 -0.06 2.95 3.03 3.23 3.36 3.49 3.79 3.85 3.93
0.3 of the way from Y_2 to Γ: -0.85 -0.62 -0.56 -0.49 -0.41 -0.32 -0.26 -0.06 2.95 3.02 3.17 3.36 3.50 3.80 3.84 3.97
0.4 of the way from Y_2 to Γ: -0.82 -0.64 -0.56 -0.50 -0.41 -0.30 -0.25 -0.07 2.94 3.00 3.12 3.37 3.50 3.80 3.83 3.98
0.5 of the way from Y_2 to Γ: -0.79 -0.66 -0.54 -0.50 -0.40 -0.29 -0.25 -0.07 2.94 3.00 3.07 3.38 3.50 3.78 3.81 3.98
0.6 of the way from Y_2 to Γ: -0.76 -0.69 -0.53 -0.50 -0.39 -0.28 -0.25 -0.08 2.92 3.00 3.02 3.38 3.50 3.75 3.79 3.98
0.7 of the way from Y_2 to Γ: -0.74 -0.72 -0.52 -0.49 -0.38 -0.28 -0.25 -0.09 2.91 2.98 3.01 3.38 3.51 3.72 3.77 3.98
0.8 of the way from Y_2 to Γ: -0.76 -0.72 -0.50 -0.48 -0.36 -0.28 -0.25 -0.11 2.90 2.96 3.02 3.38 3.53 3.68 3.74 3.99
0.9 of the way from Y_2 to Γ: -0.78 -0.71 -0.49 -0.47 -0.34 -0.28 -0.26 -0.12 2.89 2.94 3.03 3.37 3.56 3.64 3.73 3.99
0.1 of the way from Γ to M_2: -0.78 -0.71 -0.49 -0.47 -0.34 -0.28 -0.26 -0.11 2.90 2.94 3.03 3.37 3.56 3.64 3.73 3.99
0.2 of the way from Γ to M_2: -0.77 -0.71 -0.49 -0.48 -0.36 -0.28 -0.26 -0.09 2.91 2.95 3.03 3.38 3.53 3.67 3.74 3.99
0.3 of the way from Γ to M_2: -0.78 -0.70 -0.50 -0.48 -0.40 -0.29 -0.27 -0.07 2.92 2.98 3.02 3.38 3.52 3.70 3.76 4.00
0.4 of the way from Γ to M_2: -0.76 -0.70 -0.52 -0.47 -0.42 -0.31 -0.28 -0.04 2.93 3.00 3.04 3.38 3.50 3.72 3.78 4.00
0.5 of the way from Γ to M_2: -0.74 -0.70 -0.52 -0.47 -0.44 -0.32 -0.28 -0.02 2.94 2.99 3.09 3.38 3.50 3.74 3.80 4.00
0.6 of the way from Γ to M_2: -0.72 -0.70 -0.52 -0.47 -0.45 -0.34 -0.29 -0.01 2.94 2.99 3.15 3.38 3.49 3.75 3.81 4.00
0.7 of the way from Γ to M_2: -0.72 -0.69 -0.51 -0.48 -0.44 -0.36 -0.29 0.00 2.95 2.99 3.23 3.39 3.49 3.76 3.81 3.98
0.8 of the way from Γ to M_2: -0.71 -0.68 -0.51 -0.48 -0.44 -0.38 -0.30 0.01 2.95 3.00 3.29 3.39 3.49 3.76 3.81 3.93
0.9 of the way from Γ to M_2: -0.70 -0.67 -0.50 -0.47 -0.43 -0.39 -0.30 0.02 2.94 3.01 3.35 3.39 3.49 3.76 3.80 3.89
0.1 of the way from M_2 to D: -0.70 -0.68 -0.51 -0.49 -0.43 -0.40 -0.29 0.01 2.95 3.02 3.37 3.38 3.51 3.77 3.79 3.88
0.2 of the way from M_2 to D: -0.70 -0.69 -0.54 -0.52 -0.42 -0.41 -0.28 -0.01 2.96 3.05 3.34 3.39 3.57 3.77 3.79 3.92
0.3 of the way from M_2 to D: -0.73 -0.72 -0.57 -0.57 -0.42 -0.42 -0.27 -0.04 2.98 3.10 3.33 3.40 3.63 3.78 3.79 3.96
0.4 of the way from M_2 to D: -0.78 -0.77 -0.61 -0.60 -0.43 -0.42 -0.26 -0.08 2.99 3.17 3.33 3.41 3.69 3.77 3.80 4.02
0.5 of the way from M_2 to D: -0.85 -0.80 -0.65 -0.62 -0.44 -0.42 -0.25 -0.14 3.00 3.24 3.36 3.42 3.73 3.78 3.83 3.98
0.6 of the way from M_2 to D: -0.92 -0.80 -0.67 -0.63 -0.45 -0.44 -0.24 -0.20 3.00 3.30 3.41 3.45 3.73 3.83 3.84 3.91
0.7 of the way from M_2 to D: -0.90 -0.78 -0.68 -0.65 -0.47 -0.47 -0.27 -0.23 3.01 3.35 3.46 3.48 3.71 3.80 3.88 3.89
0.8 of the way from M_2 to D: -0.83 -0.78 -0.67 -0.66 -0.50 -0.49 -0.34 -0.22 3.02 3.38 3.51 3.52 3.70 3.73 3.88 3.92
0.9 of the way from M_2 to D: -0.77 -0.77 -0.69 -0.65 -0.53 -0.51 -0.40 -0.21 3.04 3.38 3.53 3.56 3.69 3.70 3.86 3.92
0.1 of the way from D_2 to A: -0.81 -0.76 -0.66 -0.61 -0.53 -0.53 -0.46 -0.19 3.08 3.32 3.43 3.61 3.72 3.75 3.85 3.87
0.2 of the way from D_2 to A: -0.83 -0.77 -0.65 -0.59 -0.51 -0.50 -0.44 -0.18 3.10 3.24 3.40 3.60 3.73 3.76 3.87 3.89
0.3 of the way from D_2 to A: -0.80 -0.78 -0.65 -0.58 -0.47 -0.45 -0.40 -0.18 3.10 3.15 3.36 3.57 3.72 3.77 3.90 3.91
0.4 of the way from D_2 to A: -0.79 -0.74 -0.65 -0.59 -0.43 -0.40 -0.36 -0.17 3.07 3.10 3.31 3.52 3.73 3.77 3.92 3.93
0.5 of the way from D_2 to A: -0.78 -0.71 -0.62 -0.59 -0.39 -0.35 -0.32 -0.17 3.00 3.10 3.25 3.46 3.74 3.75 3.90 3.94
0.6 of the way from D_2 to A: -0.75 -0.71 -0.59 -0.57 -0.35 -0.34 -0.29 -0.16 2.94 3.08 3.19 3.42 3.71 3.76 3.85 3.97
0.7 of the way from D_2 to A: -0.72 -0.72 -0.58 -0.53 -0.34 -0.32 -0.26 -0.15 2.91 3.04 3.12 3.39 3.67 3.76 3.80 3.98
0.8 of the way from D_2 to A: -0.71 -0.67 -0.56 -0.50 -0.36 -0.30 -0.23 -0.14 2.88 3.01 3.07 3.40 3.64 3.70 3.81 3.98
0.9 of the way from D_2 to A: -0.69 -0.64 -0.54 -0.49 -0.39 -0.29 -0.20 -0.14 2.88 2.98 3.03 3.42 3.62 3.64 3.82 3.98
0.1 of the way from A to Γ: -0.68 -0.62 -0.54 -0.47 -0.40 -0.29 -0.20 -0.13 2.88 2.97 3.01 3.43 3.62 3.62 3.82 3.97
0.2 of the way from A to Γ: -0.69 -0.61 -0.55 -0.45 -0.41 -0.29 -0.21 -0.13 2.88 2.97 3.01 3.42 3.61 3.62 3.81 3.98
0.3 of the way from A to Γ: -0.70 -0.61 -0.56 -0.43 -0.41 -0.29 -0.21 -0.12 2.88 2.96 3.02 3.42 3.61 3.62 3.80 3.98
0.4 of the way from A to Γ: -0.72 -0.62 -0.55 -0.42 -0.41 -0.29 -0.22 -0.12 2.88 2.96 3.02 3.41 3.60 3.62 3.79 3.98
0.5 of the way from A to Γ: -0.74 -0.64 -0.53 -0.43 -0.39 -0.28 -0.23 -0.12 2.88 2.95 3.02 3.40 3.60 3.62 3.77 3.98
0.6 of the way from A to Γ: -0.76 -0.66 -0.52 -0.45 -0.37 -0.28 -0.24 -0.12 2.89 2.95 3.03 3.39 3.59 3.62 3.75 3.99
0.7 of the way from A to Γ: -0.78 -0.68 -0.51 -0.45 -0.35 -0.28 -0.25 -0.12 2.89 2.94 3.03 3.38 3.58 3.62 3.74 3.99
0.8 of the way from A to Γ: -0.78 -0.69 -0.50 -0.46 -0.34 -0.28 -0.26 -0.12 2.89 2.94 3.03 3.38 3.58 3.62 3.73 3.99
0.9 of the way from A to Γ: -0.78 -0.71 -0.49 -0.47 -0.33 -0.28 -0.26 -0.12 2.89 2.94 3.03 3.37 3.57 3.62 3.72 3.99
0.1 of the way from L_2 to Γ: -0.83 -0.77 -0.69 -0.64 -0.57 -0.51 -0.41 -0.17 3.06 3.36 3.45 3.55 3.70 3.76 3.85 3.94
0.2 of the way from L_2 to Γ: -0.85 -0.77 -0.68 -0.63 -0.55 -0.46 -0.38 -0.17 3.06 3.31 3.40 3.54 3.71 3.78 3.86 3.96
0.3 of the way from L_2 to Γ: -0.86 -0.76 -0.67 -0.61 -0.53 -0.43 -0.34 -0.17 3.04 3.23 3.35 3.53 3.70 3.80 3.89 3.98
0.4 of the way from L_2 to Γ: -0.82 -0.73 -0.65 -0.58 -0.49 -0.40 -0.30 -0.17 3.03 3.16 3.29 3.50 3.70 3.78 3.90 4.00
0.5 of the way from L_2 to Γ: -0.79 -0.68 -0.64 -0.54 -0.46 -0.38 -0.28 -0.15 3.01 3.09 3.24 3.44 3.70 3.75 3.87 4.01
0.6 of the way from L_2 to Γ: -0.77 -0.66 -0.59 -0.51 -0.42 -0.36 -0.28 -0.14 2.97 3.05 3.19 3.39 3.68 3.73 3.83 4.02
0.7 of the way from L_2 to Γ: -0.77 -0.67 -0.53 -0.48 -0.40 -0.34 -0.28 -0.13 2.93 3.01 3.13 3.36 3.65 3.70 3.77 4.02
0.8 of the way from L_2 to Γ: -0.77 -0.68 -0.50 -0.47 -0.36 -0.32 -0.27 -0.12 2.91 2.97 3.09 3.35 3.62 3.67 3.74 4.00
0.9 of the way from L_2 to Γ: -0.78 -0.70 -0.49 -0.47 -0.33 -0.29 -0.26 -0.12 2.90 2.94 3.05 3.36 3.59 3.63 3.73 3.99
0.1 of the way from Γ to V_2: -0.78 -0.71 -0.49 -0.47 -0.33 -0.29 -0.26 -0.12 2.89 2.94 3.05 3.36 3.59 3.63 3.72 3.99
0.2 of the way from Γ to V_2: -0.77 -0.69 -0.51 -0.47 -0.34 -0.33 -0.26 -0.13 2.90 2.98 3.08 3.35 3.61 3.67 3.74 4.00
0.3 of the way from Γ to V_2: -0.76 -0.68 -0.55 -0.46 -0.38 -0.35 -0.26 -0.14 2.93 3.01 3.13 3.36 3.65 3.70 3.77 4.01
0.4 of the way from Γ to V_2: -0.75 -0.67 -0.62 -0.49 -0.40 -0.36 -0.27 -0.15 2.97 3.05 3.18 3.40 3.67 3.72 3.83 4.01
0.5 of the way from Γ to V_2: -0.76 -0.71 -0.65 -0.55 -0.43 -0.37 -0.27 -0.16 3.02 3.08 3.24 3.45 3.69 3.74 3.88 4.00
0.6 of the way from Γ to V_2: -0.84 -0.72 -0.65 -0.60 -0.47 -0.39 -0.27 -0.17 3.05 3.14 3.29 3.51 3.70 3.77 3.91 3.97
0.7 of the way from Γ to V_2: -0.91 -0.72 -0.65 -0.63 -0.50 -0.42 -0.30 -0.16 3.07 3.22 3.34 3.55 3.71 3.79 3.89 3.96
0.8 of the way from Γ to V_2: -0.90 -0.75 -0.68 -0.60 -0.53 -0.45 -0.34 -0.15 3.08 3.31 3.38 3.56 3.72 3.79 3.85 3.96
0.9 of the way from Γ to V_2: -0.86 -0.77 -0.69 -0.60 -0.53 -0.48 -0.37 -0.14 3.08 3.37 3.42 3.57 3.69 3.78 3.85 3.94
The density of states per eV and atom, smeared by 0.1 eV, against the energy in eV from the valence top. An orbital's share counts only what lies in the atoms' spheres. Energies with no states are left out. Columns: total, O p, Ca d, Ti d, V d.
-4.6: 0.03 0.02 0.00 0.00 0.01
-4.4: 0.71 0.40 0.00 0.03 0.13
-4.2: 1.40 0.77 0.00 0.10 0.27
-4.0: 1.25 0.69 0.00 0.10 0.21
-3.8: 0.81 0.43 0.00 0.04 0.11
-3.6: 1.15 0.61 0.00 0.04 0.16
-3.4: 0.88 0.47 0.00 0.03 0.13
-3.2: 0.68 0.37 0.00 0.01 0.10
-3.0: 1.01 0.55 0.00 0.02 0.15
-2.8: 1.00 0.56 0.00 0.02 0.14
-2.6: 1.02 0.58 0.00 0.02 0.13
-2.4: 0.86 0.50 0.00 0.02 0.10
-2.2: 0.82 0.49 0.00 0.02 0.08
-2.0: 0.87 0.53 0.00 0.02 0.07
-1.8: 0.91 0.57 0.00 0.02 0.06
-1.6: 0.87 0.56 0.00 0.02 0.05
-1.4: 0.80 0.52 0.00 0.02 0.04
-1.2: 0.83 0.56 0.00 0.02 0.03
-1.0: 0.78 0.54 0.00 0.01 0.02
-0.8: 0.97 0.70 0.00 0.01 0.02
-0.6: 1.05 0.77 0.00 0.01 0.02
-0.4: 0.94 0.71 0.00 0.01 0.02
-0.2: 0.63 0.48 0.00 0.00 0.01
0.0: 0.17 0.13 0.00 0.00 0.00
2.8: 0.08 0.00 0.00 0.03 0.03
3.0: 0.51 0.03 0.00 0.18 0.21
3.2: 0.48 0.04 0.00 0.16 0.20
3.4: 0.57 0.06 0.00 0.18 0.24
3.6: 0.59 0.08 0.00 0.14 0.29
3.8: 0.91 0.14 0.00 0.17 0.46
4.0: 0.72 0.11 0.00 0.18 0.32
4.2: 0.76 0.13 0.00 0.19 0.34
4.4: 0.69 0.12 0.00 0.14 0.33
4.6: 0.57 0.10 0.00 0.11 0.28
4.8: 0.52 0.09 0.00 0.09 0.26
5.0: 0.72 0.12 0.00 0.19 0.31
5.2: 0.88 0.15 0.00 0.25 0.35
5.4: 0.49 0.09 0.00 0.12 0.21
5.6: 0.68 0.13 0.00 0.14 0.30
5.8: 0.62 0.13 0.00 0.08 0.29
6.0: 0.83 0.19 0.00 0.07 0.41
6.2: 0.62 0.15 0.00 0.04 0.30
6.4: 0.55 0.13 0.00 0.03 0.27
6.6: 0.07 0.01 0.00 0.01 0.02
6.8: 0.22 0.04 0.00 0.09 0.04
7.0: 0.21 0.04 0.00 0.08 0.04
7.2: 0.09 0.01 0.00 0.01 0.01
7.4: 0.18 0.03 0.01 0.06 0.02
7.6: 0.57 0.12 0.01 0.24 0.07
7.8: 0.31 0.06 0.01 0.11 0.03
8.0: 0.30 0.04 0.08 0.06 0.01
8.2: 0.45 0.06 0.11 0.10 0.02
8.4: 0.36 0.05 0.09 0.08 0.01
8.6: 0.24 0.03 0.06 0.03 0.01
8.8: 0.20 0.02 0.07 0.01 0.01
9.0: 0.28 0.02 0.14 0.01 0.01
9.2: 0.45 0.04 0.26 0.01 0.01
9.4: 0.34 0.03 0.17 0.00 0.01
9.6: 0.40 0.04 0.20 0.00 0.01
9.8: 0.36 0.04 0.17 0.00 0.01
10.0: 0.29 0.03 0.10 0.00 0.01
10.2: 0.25 0.03 0.05 0.00 0.01
10.4: 0.27 0.03 0.03 0.00 0.01
10.6: 0.18 0.02 0.01 0.00 0.00
10.8: 0.12 0.02 0.01 0.00 0.00
11.0: 0.12 0.02 0.01 0.00 0.00
11.2: 0.22 0.03 0.01 0.00 0.01
11.4: 0.19 0.02 0.01 0.00 0.01
11.6: 0.23 0.03 0.01 0.00 0.01
11.8: 0.34 0.04 0.01 0.00 0.01
12.0: 0.26 0.03 0.01 0.00 0.01
12.2: 0.20 0.02 0.01 0.00 0.01
12.4: 0.23 0.03 0.01 0.00 0.01
12.6: 0.21 0.03 0.01 0.00 0.01
12.8: 0.34 0.04 0.01 0.00 0.01
13.0: 0.30 0.03 0.01 0.00 0.01
13.2: 0.34 0.04 0.01 0.00 0.02
13.4: 0.24 0.03 0.00 0.00 0.01

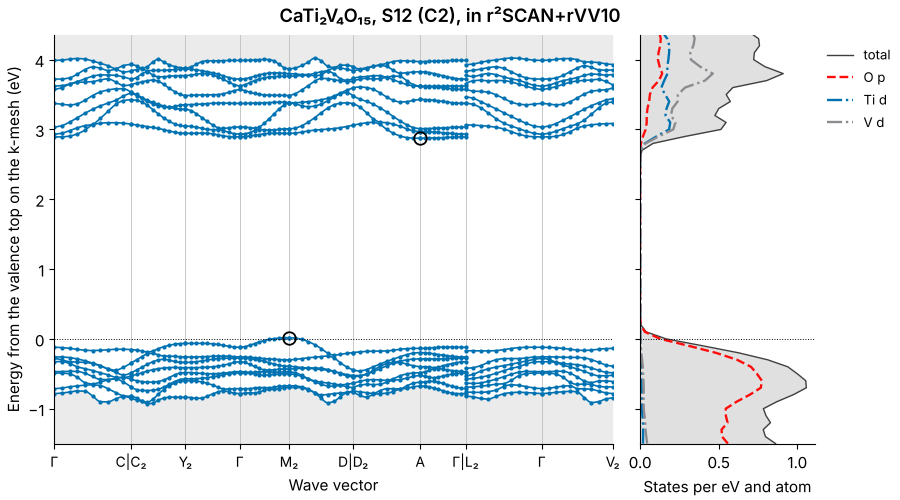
Bands and density of states of S12, in its cell of 22 atoms. The gap is 2.86 eV and indirect. The valence top lies at M₂ with most weight on O p, and the conduction bottom at A with most on V d. Dots are calculated levels and lines join them in order of energy; only 16 bands round the valence top were kept, and any others lie in the grey areas. Rings mark the band edges.

S23, an ordered state of polymorph S24, has 22 atoms in the cell that was calculated.
Relaxed:
Cm; a 9.849, b 3.664, c 16.484, α 90.0, β 106.4, γ 90.0
Ca 2a 0.255 0.000 0.496
Ti 2a 0.771 0.000 0.980
Ti 2a 0.095 0.000 0.057
V 2a 0.507 0.000 0.782
V 2a 0.528 0.500 0.636
V 2a 0.474 0.000 0.352
V 2a 0.538 0.500 0.215
O 2a 0.680 0.500 0.616
O 2a 0.505 0.000 0.662
O 2a 0.601 0.000 0.443
O 2a 0.399 0.500 0.544
O 2a 0.320 0.000 0.371
O 2a 0.485 0.500 0.322
O 2a 0.189 0.000 0.190
O 2a 0.526 0.000 0.243
O 2a 0.135 0.500 0.059
O 2a 0.644 0.000 0.876
O 2a 0.430 0.500 0.116
O 2a 0.944 0.000 0.964
O 2a 0.251 0.000 0.006
O 2a 0.860 0.500 0.802
O 2a 0.524 0.500 0.754
Ca has 6 O at 2.29–2.38 Å; Ti has 5 or 6 O at 1.80–2.13 Å, not counting any longer bonds; V has 5 O at 1.57–2.00 Å, not counting any longer bonds; Ti–Ti contacts of 3.03 Å; Ti–V contacts of 2.82 Å.
By those neighbours, the Ca polyhedra share edges with one another and form chains; the Ti polyhedra share corners and edges with one another and form sheets; the V polyhedra share corners and edges with one another and form chains. All the bonds between cations and anions together form a three-dimensional network.
Volume 12.97 Å³/atom. Energy +19.4 meV/atom above DFT's lowest, where the learned potential had +10.1 above its own lowest of these.
On the final k-mesh, 7×5×2, the largest force is 0.024 eV/Å.
The gap is 2.73 eV, and the smallest direct one 2.85 eV.
The valence top lies at k = (-0.429, 0.200, 0.500) in the calculated cell's axes, and is 96% O p. Its inverse masses along x, y and z are 0.02, 0.20 and 0.01 per electron mass.
The conduction bottom lies at Y_2, and is 69% V d, 19% O p and 9% Ti d. Its inverse masses along x, y and z are 0.05, 0.62 and 0.15 per electron mass.
The relaxation and the bands in r²SCAN+rVV10 took 1199 s on 16 CPU cores (AMD EPYC).
In our DFT code, on that code's own k-mesh, r²SCAN without rVV10 gives a gap of 2.75 eV and the hybrid with 23.0% exact exchange 4.68 eV. That share is 1/ε∞, with ε∞ = 4.35 from r²SCAN's linear response for S12, since this one's own ε∞ wasn't calculated. Adding the shift gives 4.66 eV.

S24, an ordered state, has 44 atoms in the cell that was calculated.
Relaxed:
P1; a 5.247, b 7.326, c 15.913, α 83.4, β 88.5, γ 69.6
Ca 0.991 0.878 0.496
Ca 0.990 0.379 0.496
Ti 0.436 0.896 0.980
Ti 0.862 0.020 0.057
Ti 0.436 0.396 0.979
Ti 0.862 0.520 0.057
V 0.770 0.862 0.782
V 0.583 0.695 0.636
V 0.409 0.060 0.351
V 0.134 0.913 0.216
V 0.770 0.362 0.782
V 0.583 0.196 0.636
V 0.409 0.560 0.351
V 0.134 0.413 0.216
O 0.259 0.781 0.616
O 0.653 0.922 0.662
O 0.247 0.078 0.442
O 0.750 0.177 0.543
O 0.736 0.973 0.371
O 0.357 0.831 0.320
O 0.807 0.002 0.191
O 0.185 0.143 0.244
O 0.786 0.289 0.059
O 0.588 0.884 0.876
O 0.253 0.408 0.117
O 0.073 0.991 0.964
O 0.500 0.124 0.006
O 0.084 0.778 0.803
O 0.708 0.635 0.754
O 0.259 0.282 0.616
O 0.655 0.421 0.662
O 0.247 0.578 0.442
O 0.749 0.677 0.543
O 0.736 0.473 0.370
O 0.357 0.331 0.320
O 0.807 0.500 0.191
O 0.183 0.643 0.244
O 0.785 0.789 0.060
O 0.586 0.385 0.876
O 0.253 0.907 0.117
O 0.073 0.491 0.964
O 0.500 0.624 0.006
O 0.084 0.278 0.804
O 0.708 0.135 0.754
Ca has 6 O at 2.30–2.39 Å; Ti has 5 or 6 O at 1.80–2.13 Å, not counting any longer bonds; V has 5 O at 1.57–2.00 Å, not counting any longer bonds; Ti–Ti contacts of 3.03 Å; Ti–V contacts of 2.82 Å.
By those neighbours, the Ca polyhedra share edges with one another and form chains; the Ti polyhedra share corners and edges with one another and form sheets; the V polyhedra share corners and edges with one another and form chains. All the bonds between cations and anions together form a three-dimensional network.
Volume 12.94 Å³/atom. Energy +19.4 meV/atom above DFT's lowest, where the learned potential had +10.1 above its own lowest of these.
On the final k-mesh, 5×4×2, the largest force is 0.037 eV/Å.
The gap is 2.75 eV, and the smallest direct one 2.78 eV.
The valence top lies at k = (-0.200, 0.250, 0.500) in the calculated cell's axes, and is 96% O p. Its inverse masses along x, y and z are 0.04, 0.26 and 0.02 per electron mass.
The conduction bottom lies at k = (0.400, 0.000, 0.500) in the calculated cell's axes, and is 70% V d, 20% O p and 9% Ti d. Its inverse masses along x, y and z are 0.12, 0.55 and 0.12 per electron mass.
The relaxation and the bands in r²SCAN+rVV10 took 7441 s on 16 CPU cores (AMD EPYC).
In our DFT code, on that code's own k-mesh, r²SCAN without rVV10 gives a gap of 2.77 eV and the hybrid with 23.0% exact exchange 4.70 eV. That share is 1/ε∞, with ε∞ = 4.35 from r²SCAN's linear response for S12, since this one's own ε∞ wasn't calculated. Adding the shift gives 4.68 eV.

S26, an ordered state, has 44 atoms in the cell that was calculated.
Relaxed:
P1; a 5.149, b 7.253, c 16.341, α 90.0, β 84.3, γ 69.4
Ca 0.578 0.105 0.486
Ca 0.564 0.609 0.489
Ti 0.895 0.276 0.972
Ti 0.498 0.125 0.080
Ti 0.896 0.776 0.971
Ti 0.498 0.626 0.080
V 0.243 0.189 0.770
V 0.106 0.473 0.626
V 0.044 0.240 0.348
V 0.719 0.070 0.236
V 0.247 0.688 0.769
V 0.104 0.974 0.626
V 0.045 0.738 0.348
V 0.720 0.570 0.235
O 0.781 0.051 0.607
O 0.159 0.210 0.653
O 0.868 0.287 0.440
O 0.310 0.419 0.535
O 0.381 0.154 0.361
O 0.998 0.000 0.320
O 0.395 0.151 0.197
O 0.751 0.312 0.267
O 0.592 0.352 0.068
O 0.031 0.242 0.862
O 0.902 0.025 0.147
O 0.772 0.057 0.976
O 0.190 0.203 0.027
O 0.556 0.110 0.789
O 0.192 0.452 0.741
O 0.784 0.558 0.607
O 0.173 0.707 0.651
O 0.869 0.779 0.440
O 0.305 0.928 0.535
O 0.382 0.655 0.362
O 0.005 0.499 0.317
O 0.395 0.652 0.197
O 0.752 0.812 0.267
O 0.592 0.852 0.068
O 0.037 0.741 0.862
O 0.901 0.524 0.147
O 0.771 0.558 0.976
O 0.189 0.703 0.027
O 0.560 0.611 0.789
O 0.190 0.952 0.741
Ca has 6 O at 2.29–2.39 Å; Ti has 5 O at 1.76–2.04 Å, not counting any longer bonds; V has 5 O at 1.58–2.03 Å, not counting any longer bonds; Ti–V contacts of 2.86 Å.
By those neighbours, the Ca polyhedra share edges with one another and form chains; the Ti polyhedra share corners and edges with one another and form sheets; the V polyhedra share corners and edges with one another and form chains. All the bonds between cations and anions together form a three-dimensional network.
Volume 12.91 Å³/atom. Energy +19.2 meV/atom above DFT's lowest, where the learned potential had +10.9 above its own lowest of these.
On the final k-mesh, 5×4×2, the largest force is 0.026 eV/Å.
The gap is 2.95 eV, and the smallest direct one 2.96 eV.
The valence top lies at k = (0.200, 0.250, 0.500) in the calculated cell's axes, and is 96% O p. Its inverse masses along x, y and z are 0.01, 0.12 and 0.02 per electron mass.
The conduction bottom lies at k = (0.400, 0.250, 0.000) in the calculated cell's axes, and is 82% V d, 12% O p and 3% Ti d. Its inverse masses along x, y and z are 0.13, 0.34 and 0.01 per electron mass.
The relaxation and the bands in r²SCAN+rVV10 took 7537 s on 16 CPU cores (AMD EPYC).
In our DFT code, on that code's own k-mesh, r²SCAN without rVV10 gives a gap of 2.95 eV and the hybrid with 23.0% exact exchange 4.99 eV. That share is 1/ε∞, with ε∞ = 4.35 from r²SCAN's linear response for S12, since this one's own ε∞ wasn't calculated. Adding the shift gives 4.99 eV.

S28, an ordered state of polymorph S26, has 22 atoms in the cell that was calculated.
Relaxed:
Cm; a 9.644, b 3.627, c 16.352, α 90.0, β 96.1, γ 90.0
Ca 2a 0.285 0.500 0.513
Ti 2a 0.449 0.000 0.029
Ti 2a 0.250 0.500 0.921
V 2a 0.122 0.500 0.231
V 2a 0.052 0.000 0.374
V 2a 0.022 0.500 0.652
V 2a 0.360 0.500 0.765
O 2a 0.391 0.500 0.393
O 2a 0.082 0.500 0.348
O 2a 0.434 0.000 0.560
O 2a 0.153 0.000 0.465
O 2a 0.190 0.500 0.638
O 2a 0.001 0.000 0.681
O 2a 0.199 0.500 0.803
O 2a 0.376 0.000 0.733
O 2a 0.297 0.000 0.932
O 2a 0.017 0.500 0.138
O 2a 0.452 0.500 0.853
O 2a 0.387 0.500 0.024
O 2a 0.096 0.500 0.973
O 2a 0.279 0.500 0.211
O 2a 0.095 0.000 0.259
Ca has 6 O at 2.30–2.39 Å; Ti has 5 O at 1.76–2.03 Å, not counting any longer bonds; V has 5 O at 1.58–2.03 Å, not counting any longer bonds; Ti–V contacts of 2.86 Å.
By those neighbours, the Ca polyhedra share edges with one another and form chains; the Ti polyhedra share corners and edges with one another and form sheets; the V polyhedra share corners and edges with one another and form chains. All the bonds between cations and anions together form a three-dimensional network.
Volume 12.93 Å³/atom. Energy +19.3 meV/atom above DFT's lowest, where the learned potential had +11.0 above its own lowest of these.
On the final k-mesh, 7×5×2, the largest force is 0.031 eV/Å.
The gap is 2.95 eV, and the smallest direct one 2.98 eV.
The valence top lies at k = (0.286, 0.000, 0.000) in the calculated cell's axes, and is 96% O p. Its inverse masses along x, y and z are 0.23, 0.32 and 0.01 per electron mass.
The conduction bottom lies at k = (0.429, 0.000, 0.500) in the calculated cell's axes, and is 82% V d, 12% O p and 3% Ti d. Its inverse masses along x, y and z are 0.09, 0.05 and 0.01 per electron mass.
The relaxation and the bands in r²SCAN+rVV10 took 2089 s on 16 CPU cores (AMD EPYC).
In our DFT code, on that code's own k-mesh, r²SCAN without rVV10 gives a gap of 2.96 eV and the hybrid with 23.0% exact exchange 4.99 eV. That share is 1/ε∞, with ε∞ = 4.35 from r²SCAN's linear response for S12, since this one's own ε∞ wasn't calculated. Adding the shift gives 4.98 eV.

S30, an ordered state, has 44 atoms in the cell that was calculated.
Relaxed:
P1; a 3.633, b 7.633, c 20.412, α 81.6, β 84.9, γ 76.2
Ca 0.465 0.704 0.905
Ca 0.543 0.342 0.113
Ti 0.663 0.472 0.743
Ti 0.295 0.318 0.636
Ti 0.910 0.463 0.259
Ti 0.283 0.604 0.368
V 0.148 0.282 0.961
V 0.130 0.753 0.528
V 0.777 0.128 0.858
V 0.504 0.903 0.630
V 0.450 0.169 0.473
V 0.334 0.822 0.052
V 0.074 0.026 0.369
V 0.748 0.875 0.169
O 0.591 0.824 0.536
O 0.018 0.903 0.602
O 0.217 0.544 0.563
O 0.885 0.903 0.866
O 0.193 0.439 0.714
O 0.049 0.504 0.939
O 0.682 0.230 0.945
O 0.396 0.070 0.679
O 0.241 0.184 0.873
O 0.406 0.173 0.556
O 0.311 0.941 0.978
O 0.778 0.206 0.778
O 0.572 0.715 0.681
O 0.585 0.555 0.815
O 0.776 0.352 0.636
O 0.277 0.841 0.147
O 0.447 0.608 0.038
O 0.801 0.865 0.074
O 0.184 0.851 0.323
O 0.388 0.480 0.287
O 0.361 0.380 0.440
O 0.560 0.026 0.396
O 0.636 0.081 0.188
O 0.990 0.100 0.463
O 0.121 0.254 0.045
O 0.175 0.746 0.446
O 0.010 0.208 0.314
O 0.789 0.726 0.239
O 0.807 0.564 0.365
O 0.974 0.416 0.177
Ca has 6 or 7 O at 2.25–2.69 Å; Ti has 5 or 6 O at 1.68–2.09 Å, not counting any longer bonds; V has 5 O at 1.62–2.06 Å, not counting any longer bonds.
By those neighbours, the Ca polyhedra share corners and edges with one another and form chains; the Ti polyhedra share corners with one another and form chains; the V polyhedra share corners and edges with one another and form chains. All the bonds between cations and anions together form a three-dimensional network.
Volume 12.34 Å³/atom. Energy +15.4 meV/atom above DFT's lowest, where the learned potential had +11.3 above its own lowest of these.
On the final k-mesh, 7×3×1, the largest force is 0.054 eV/Å.
The gap is 2.33 eV, and the smallest direct one 2.42 eV.
The valence top lies at k = (-0.429, 0.333, 0.000) in the calculated cell's axes, and is 94% O p and 3% V d. Its inverse masses along x, y and z are 0.19, -0.02 and -0.17 per electron mass.
The conduction bottom lies at k = (0.000, 0.333, 0.000) in the calculated cell's axes, and is 62% V d, 25% Ti d and 12% O p. Its inverse masses along x, y and z are 1.35, 0.33 and 0.00 per electron mass.
The relaxation and the bands in r²SCAN+rVV10 took 8362 s on 16 CPU cores (Intel(R) Xeon(R) Processor).
In our DFT code, on that code's own k-mesh, r²SCAN without rVV10 gives a gap of 2.34 eV and the hybrid with 23.0% exact exchange 4.19 eV. That share is 1/ε∞, with ε∞ = 4.35 from r²SCAN's linear response for S12, since this one's own ε∞ wasn't calculated. Adding the shift gives 4.18 eV.

S35, an ordered state, has 44 atoms in the cell that was calculated.
Its relaxation, from the learned potential's structure, with the volume in Å³/atom, the pressure in GPa, the largest force in eV/Å and the energy in meV/atom above the last step's:
12.351 -0.75 0.557 +1.25
12.120 +0.09 0.657 +1.73
12.205 +0.34 0.104 +0.31
12.290 +0.01 0.128 +0.22
12.268 +0.05 0.045 +0.02
12.260 +0.01 0.034 0.00
Relaxed:
P1; a 5.144, b 7.283, c 15.510, α 83.0, β 89.6, γ 69.4
Ca 0.848 0.111 0.516
Ca 0.356 0.615 0.514
Ti 0.139 0.072 0.933
Ti 0.721 0.901 0.015
Ti 0.642 0.573 0.921
Ti 0.394 0.543 0.766
V 0.228 0.408 0.015
V 0.990 0.258 0.216
V 0.397 0.011 0.367
V 0.312 0.216 0.666
V 0.893 0.041 0.773
V 0.483 0.756 0.218
V 0.897 0.510 0.367
V 0.811 0.717 0.669
O 0.650 0.085 0.388
O 0.097 0.253 0.339
O 0.410 0.285 0.569
O 0.782 0.436 0.463
O 0.053 0.137 0.643
O 0.613 0.975 0.693
O 0.157 0.117 0.801
O 0.594 0.273 0.745
O 0.948 0.340 0.935
O 0.118 0.334 0.116
O 0.350 0.491 0.882
O 0.485 0.481 0.038
O 0.417 0.153 0.990
O 0.748 0.183 0.197
O 0.287 0.015 0.246
O 0.146 0.588 0.389
O 0.590 0.750 0.341
O 0.912 0.777 0.571
O 0.278 0.943 0.463
O 0.549 0.636 0.646
O 0.113 0.473 0.695
O 0.674 0.628 0.802
O 0.078 0.790 0.744
O 0.450 0.837 0.939
O 0.612 0.831 0.122
O 0.832 0.984 0.878
O 0.993 0.992 0.033
O 0.933 0.638 0.991
O 0.240 0.682 0.197
O 0.788 0.512 0.246
Ca has 6 O at 2.29–2.39 Å; Ti has 5 or 6 O at 1.78–2.15 Å, not counting any longer bonds; V has 5 O at 1.57–2.13 Å (uncounted ones from 2.22); Ti–Ti contacts of 2.80–3.03 Å; Ti–V contacts of 2.87 Å.
By those neighbours, the Ca polyhedra share edges with one another and form chains; the Ti polyhedra share corners and edges with one another and form sheets; the V polyhedra share corners and edges with one another and form chains. All the bonds between cations and anions together form a three-dimensional network.

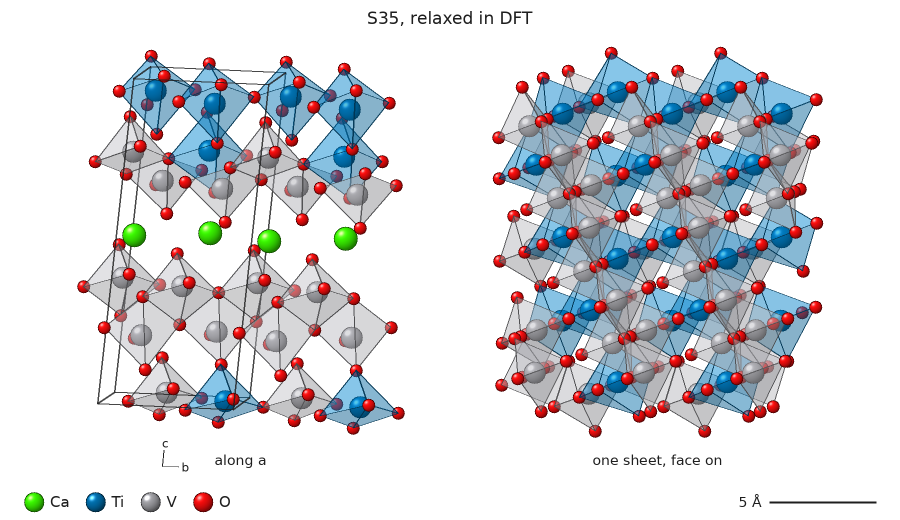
S35, relaxed in DFT, seen along a (left) and as one sheet, face on (right), with its conventional cell outlined. Polyhedra are drawn round Ti and V, and the bonds of Ca are left out.

Volume 12.26 Å³/atom. Energy +13.9 meV/atom above DFT's lowest, where the learned potential had +11.6 above its own lowest of these.
On the final k-mesh, 5×4×2, the largest force is 0.036 eV/Å.
The gap is 2.23 eV, and the smallest direct one 2.23 eV.
The valence top lies at k = (0.400, 0.500, 0.500) in the calculated cell's axes, and is 96% O p. Its inverse masses along x, y and z are 0.09, 0.28 and 0.11 per electron mass.
The conduction bottom lies at k = (0.000, 0.000, 0.500) in the calculated cell's axes, and is 80% V d, 10% O p and 7% Ti d. Its inverse masses along x, y and z are 0.05, 0.40 and 0.03 per electron mass.
The relaxation and the bands in r²SCAN+rVV10 took 5268 s on 16 CPU cores (AMD EPYC).
In our DFT code, on that code's own k-mesh, r²SCAN without rVV10 gives a gap of 2.24 eV and the hybrid with 23.0% exact exchange 4.21 eV. That share is 1/ε∞, with ε∞ = 4.35 from r²SCAN's linear response for S12, since this one's own ε∞ wasn't calculated. Adding the shift gives 4.19 eV.
The density of states per eV and atom, smeared by 0.1 eV, against the energy in eV from the valence top. An orbital's share counts only what lies in the atoms' spheres. Energies with no states are left out. Columns: total, O p, Ti d, V d.
-5.6: 0.01 0.00 0.00 0.00
-5.4: 0.13 0.07 0.00 0.02
-5.2: 0.30 0.16 0.00 0.05
-5.0: 0.39 0.21 0.01 0.06
-4.8: 0.67 0.36 0.02 0.11
-4.6: 0.68 0.36 0.03 0.11
-4.4: 0.77 0.41 0.03 0.12
-4.2: 0.75 0.39 0.03 0.11
-4.0: 0.75 0.39 0.03 0.11
-3.8: 0.82 0.44 0.04 0.12
-3.6: 0.88 0.48 0.03 0.13
-3.4: 0.97 0.53 0.03 0.14
-3.2: 0.86 0.48 0.03 0.12
-3.0: 0.84 0.48 0.03 0.11
-2.8: 0.91 0.53 0.03 0.12
-2.6: 0.81 0.48 0.02 0.10
-2.4: 0.83 0.50 0.03 0.09
-2.2: 0.91 0.55 0.03 0.09
-2.0: 0.85 0.53 0.03 0.07
-1.8: 0.81 0.52 0.03 0.06
-1.6: 0.72 0.47 0.03 0.04
-1.4: 0.77 0.52 0.02 0.04
-1.2: 0.78 0.54 0.02 0.03
-1.0: 0.93 0.66 0.02 0.03
-0.8: 1.08 0.79 0.02 0.03
-0.6: 1.05 0.79 0.01 0.02
-0.4: 0.75 0.57 0.01 0.01
-0.2: 0.28 0.21 0.00 0.00
0.0: 0.14 0.11 0.00 0.00
0.2: 0.01 0.01 0.00 0.00
2.0: 0.01 0.00 0.00 0.00
2.2: 0.12 0.01 0.01 0.09
2.4: 0.14 0.01 0.01 0.10
2.6: 0.31 0.04 0.01 0.22
2.8: 0.66 0.09 0.03 0.45
3.0: 0.69 0.10 0.03 0.47
3.2: 0.59 0.09 0.04 0.38
3.4: 0.72 0.12 0.06 0.44
3.6: 0.62 0.10 0.05 0.38
3.8: 0.53 0.07 0.10 0.28
4.0: 0.68 0.09 0.24 0.25
4.2: 0.57 0.08 0.23 0.17
4.4: 0.60 0.09 0.21 0.21
4.6: 0.72 0.12 0.24 0.25
4.8: 0.69 0.12 0.24 0.24
5.0: 0.56 0.09 0.22 0.17
5.2: 0.50 0.09 0.16 0.17
5.4: 0.52 0.10 0.10 0.22
5.6: 0.55 0.11 0.09 0.25
5.8: 0.38 0.08 0.05 0.18
6.0: 0.38 0.09 0.04 0.19

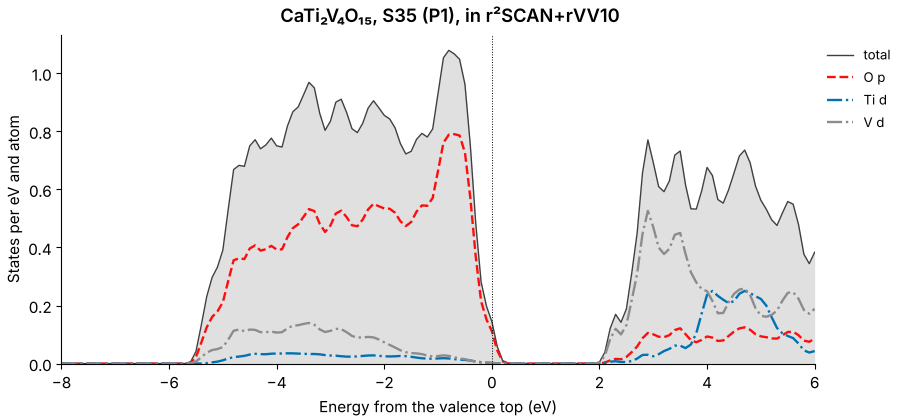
Density of states of S35, smeared by 0.1 eV. The gap on the k-mesh is 2.23 eV. The valence top has most weight on O p, and the conduction bottom on V d. No bands along a path were calculated for this cell of 44 atoms.

S40, an ordered state, has 44 atoms in the cell that was calculated.
Its relaxation, from the learned potential's structure, with the volume in Å³/atom, the pressure in GPa, the largest force in eV/Å and the energy in meV/atom above the last step's:
14.242 -0.70 0.301 +0.92
13.959 -0.17 0.308 +1.29
14.064 +0.21 0.156 +0.33
14.043 +0.51 0.155 +0.39
14.121 +0.01 0.058 +0.05
14.115 -0.03 0.050 +0.06
14.102 +0.09 0.023 0.00
Relaxed:
P1; a 5.314, b 7.915, c 15.804, α 95.6, β 97.6, γ 107.8
Ca 0.593 0.977 0.003
Ca 0.366 0.497 0.501
Ti 0.541 0.451 0.699
Ti 0.389 0.059 0.799
Ti 0.539 0.937 0.200
Ti 0.415 0.540 0.302
V 0.019 0.262 0.927
V 0.776 0.891 0.671
V 0.869 0.257 0.571
V 0.183 0.621 0.837
V 0.027 0.733 0.431
V 0.805 0.378 0.169
V 0.927 0.741 0.069
V 0.152 0.100 0.332
O 0.099 0.917 0.712
O 0.811 0.764 0.971
O 0.132 0.713 0.529
O 0.767 0.028 0.590
O 0.416 0.567 0.788
O 0.901 0.559 0.763
O 0.500 0.243 0.738
O 0.133 0.503 0.926
O 0.612 0.672 0.632
O 0.296 0.847 0.872
O 0.629 0.356 0.587
O 0.161 0.165 0.854
O 0.631 0.947 0.752
O 0.674 0.171 0.901
O 0.173 0.381 0.631
O 0.121 0.397 0.214
O 0.924 0.271 0.472
O 0.078 0.198 0.020
O 0.815 0.510 0.086
O 0.292 0.024 0.252
O 0.835 0.080 0.287
O 0.475 0.739 0.251
O 0.147 0.964 0.413
O 0.631 0.160 0.132
O 0.336 0.316 0.368
O 0.787 0.865 0.131
O 0.679 0.645 0.410
O 0.662 0.454 0.247
O 0.165 0.605 0.371
O 0.274 0.834 0.091
Ca has 7 or 8 O at 2.33–2.60 Å; Ti has 6 O at 1.78–2.12 Å; V has 4 O at 1.62–1.81 Å.
By those neighbours, no two Ca share an anion; the Ti polyhedra share corners with one another and form isolated groups; the V polyhedra share corners with one another and form isolated groups. All the bonds between cations and anions together form a three-dimensional network.

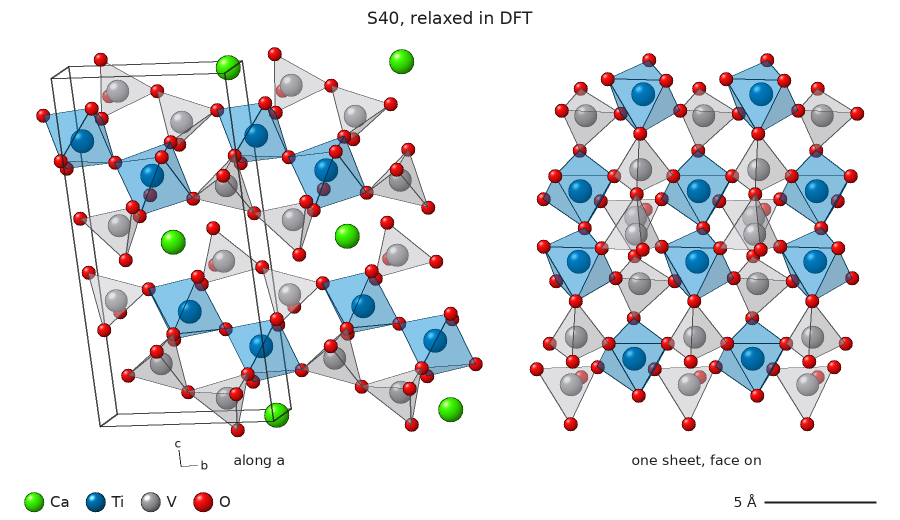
S40, relaxed in DFT, seen along a (left) and as one sheet, face on (right), with its conventional cell outlined. Polyhedra are drawn round Ti and V, and the bonds of Ca are left out.

Volume 14.10 Å³/atom. Energy +3.6 meV/atom above DFT's lowest, where the learned potential had +12.6 above its own lowest of these.
On the final k-mesh, 5×3×2, the largest force is 0.019 eV/Å.
The gap is 2.76 eV, and the smallest direct one 2.83 eV.
The valence top lies at k = (0.000, 0.333, 0.500) in the calculated cell's axes, and is 97% O p. Its inverse masses along x, y and z are 0.38, 0.22 and 0.10 per electron mass.
The conduction bottom lies at k = (0.000, 0.000, 0.500) in the calculated cell's axes, and is 48% V d, 44% Ti d and 6% O p. Its inverse masses along x, y and z are -0.27, 0.92 and 0.01 per electron mass.
The relaxation and the bands in r²SCAN+rVV10 took 5492 s on 16 CPU cores (AMD EPYC).
In our DFT code, on that code's own k-mesh, r²SCAN without rVV10 gives a gap of 2.76 eV and the hybrid with 23.0% exact exchange 4.73 eV. That share is 1/ε∞, with ε∞ = 4.35 from r²SCAN's linear response for S12, since this one's own ε∞ wasn't calculated. Adding the shift gives 4.72 eV.
The density of states per eV and atom, smeared by 0.1 eV, against the energy in eV from the valence top. An orbital's share counts only what lies in the atoms' spheres. Energies with no states are left out. Columns: total, O p, Ti d, V d.
-4.6: 0.17 0.09 0.01 0.03
-4.4: 0.80 0.44 0.04 0.15
-4.2: 1.35 0.75 0.09 0.25
-4.0: 1.20 0.66 0.09 0.20
-3.8: 0.92 0.49 0.04 0.13
-3.6: 1.07 0.57 0.04 0.15
-3.4: 0.85 0.46 0.02 0.12
-3.2: 0.78 0.43 0.02 0.12
-3.0: 0.93 0.52 0.02 0.14
-2.8: 0.98 0.55 0.02 0.13
-2.6: 1.01 0.58 0.02 0.13
-2.4: 0.88 0.51 0.02 0.10
-2.2: 0.83 0.50 0.02 0.08
-2.0: 0.86 0.52 0.02 0.07
-1.8: 0.87 0.55 0.02 0.06
-1.6: 0.90 0.58 0.02 0.05
-1.4: 0.83 0.54 0.02 0.04
-1.2: 0.78 0.52 0.02 0.03
-1.0: 0.84 0.59 0.01 0.02
-0.8: 1.01 0.72 0.01 0.02
-0.6: 1.01 0.74 0.01 0.02
-0.4: 0.90 0.68 0.01 0.01
-0.2: 0.55 0.42 0.00 0.01
0.0: 0.15 0.11 0.00 0.00
0.2: 0.01 0.00 0.00 0.00
2.6: 0.01 0.00 0.00 0.00
2.8: 0.18 0.01 0.06 0.08
3.0: 0.50 0.04 0.17 0.21
3.2: 0.57 0.05 0.17 0.25
3.4: 0.45 0.05 0.15 0.19
3.6: 0.69 0.10 0.16 0.34
3.8: 0.81 0.12 0.17 0.40
4.0: 0.78 0.13 0.18 0.36
4.2: 0.78 0.13 0.18 0.36
4.4: 0.68 0.12 0.14 0.32
4.6: 0.54 0.09 0.10 0.27
4.8: 0.55 0.09 0.11 0.27
5.0: 0.68 0.11 0.19 0.28
5.2: 0.74 0.12 0.21 0.30
5.4: 0.60 0.11 0.13 0.26
5.6: 0.58 0.11 0.10 0.26
5.8: 0.63 0.14 0.08 0.30
6.0: 0.65 0.15 0.06 0.31

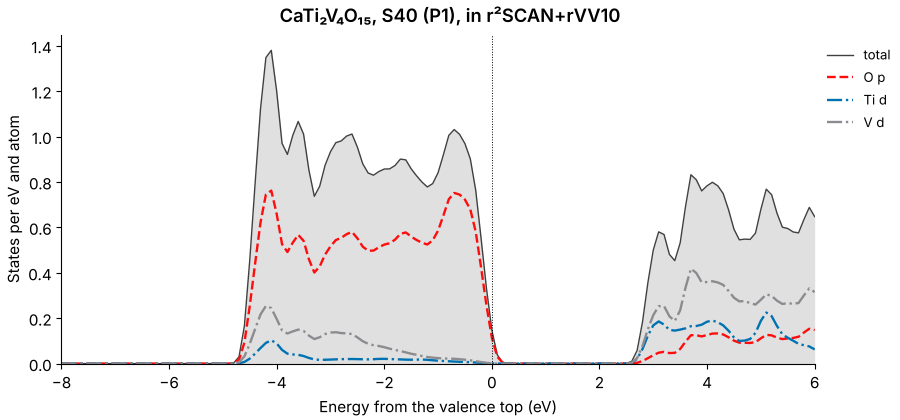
Density of states of S40, smeared by 0.1 eV. The gap on the k-mesh is 2.76 eV. The valence top has most weight on O p, and the conduction bottom on V d. No bands along a path were calculated for this cell of 44 atoms.

S68, an ordered state, has 22 atoms in the cell that was calculated.
Its relaxation, from the learned potential's structure, with the volume in Å³/atom, the pressure in GPa, the largest force in eV/Å and the energy in meV/atom above the last step's:
14.277 -0.72 0.276 +1.01
13.993 -0.19 0.298 +1.53
14.100 +0.19 0.156 +0.45
14.086 +0.57 0.154 +0.40
14.175 -0.06 0.055 +0.03
14.143 +0.01 0.074 +0.11
14.147 +0.12 0.020 0.00
Relaxed:
P1; a 5.323, b 7.867, c 8.401, α 69.6, β 76.1, γ 72.7
Ca 0.623 0.027 0.993
Ti 0.422 0.744 0.401
Ti 0.564 0.252 0.599
V 0.961 0.321 0.858
V 0.168 0.215 0.328
V 0.043 0.666 0.145
V 0.827 0.785 0.658
O 0.320 0.224 0.480
O 0.094 0.813 0.956
O 0.851 0.208 0.054
O 0.160 0.422 0.155
O 0.186 0.710 0.282
O 0.141 0.814 0.572
O 0.503 0.498 0.516
O 0.844 0.568 0.819
O 0.340 0.030 0.256
O 0.650 0.965 0.736
O 0.678 0.793 0.501
O 0.305 0.250 0.817
O 0.855 0.197 0.423
O 0.823 0.247 0.739
O 0.701 0.730 0.199
Ca has 7 O at 2.34–2.59 Å; Ti has 6 O at 1.77–2.12 Å; V has 4 O at 1.62–1.81 Å.
By those neighbours, no two Ca share an anion; the Ti polyhedra share corners with one another and form isolated groups; the V polyhedra share corners with one another and form isolated groups. All the bonds between cations and anions together form a three-dimensional network.

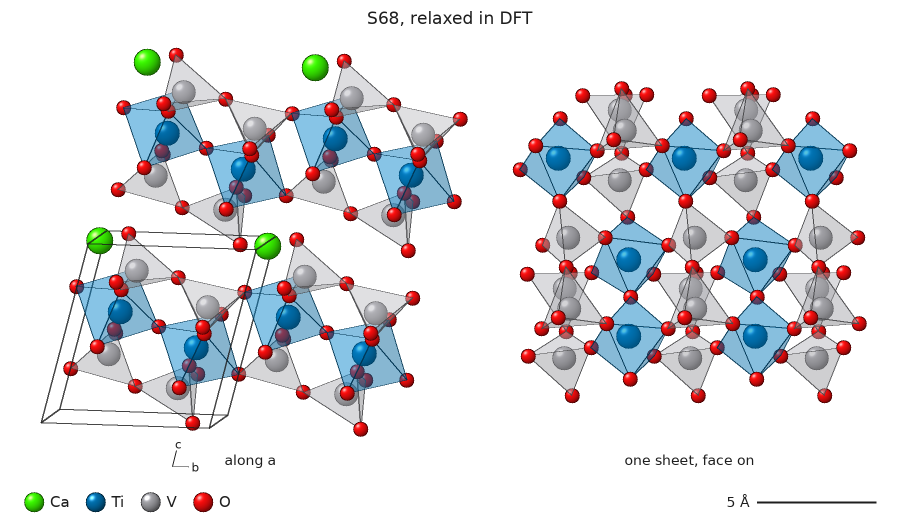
S68, relaxed in DFT, seen along a (left) and as one sheet, face on (right), with its conventional cell outlined. Polyhedra are drawn round Ti and V, and the bonds of Ca are left out.

Volume 14.15 Å³/atom. Energy +7.7 meV/atom above DFT's lowest, where the learned potential had +16.5 above its own lowest of these.
On the final k-mesh, 5×3×3, the largest force is 0.017 eV/Å.
The gap is 2.82 eV, and the smallest direct one 2.91 eV.
The valence top lies at Z, and is 97% O p. Its inverse masses along x, y and z are 0.46, 0.24 and 0.26 per electron mass.
The conduction bottom lies at Y, and is 51% V d, 41% Ti d and 6% O p. Its inverse masses along x, y and z are -0.08, 0.93 and 0.02 per electron mass.
The relaxation and the bands in r²SCAN+rVV10 took 1641 s on 16 CPU cores (Intel(R) Xeon(R) Processor).
In our DFT code, on that code's own k-mesh, r²SCAN without rVV10 gives a gap of 2.85 eV and the hybrid with 23.0% exact exchange 4.81 eV. That share is 1/ε∞, with ε∞ = 4.35 from r²SCAN's linear response for S12, since this one's own ε∞ wasn't calculated. Adding the shift gives 4.77 eV.
The bands nearest the valence top, in eV from it:
Γ: -0.72 -0.69 -0.51 -0.43 -0.35 -0.31 -0.19 -0.16 2.85 2.91 3.02 3.29 3.54 3.64 3.68 4.16
X: -0.84 -0.83 -0.73 -0.60 -0.55 -0.43 -0.40 -0.19 2.97 3.34 3.41 3.64 3.73 3.80 3.88 3.89
Y: -0.68 -0.63 -0.54 -0.45 -0.39 -0.31 -0.24 -0.11 2.84 2.91 3.03 3.35 3.56 3.65 3.80 4.13
Z: -0.71 -0.64 -0.55 -0.50 -0.46 -0.32 -0.29 0.02 2.93 2.98 3.27 3.35 3.50 3.70 3.81 3.91
R: -0.92 -0.77 -0.77 -0.58 -0.49 -0.47 -0.41 -0.10 3.18 3.37 3.49 3.53 3.63 3.73 3.74 3.94
T: -0.82 -0.61 -0.57 -0.47 -0.39 -0.35 -0.20 -0.05 2.95 3.03 3.20 3.34 3.44 3.74 3.88 3.98
U: -0.87 -0.81 -0.69 -0.61 -0.58 -0.44 -0.37 -0.12 3.13 3.35 3.50 3.54 3.63 3.69 3.74 3.97
V: -0.87 -0.81 -0.76 -0.64 -0.60 -0.44 -0.40 -0.22 2.95 3.34 3.43 3.66 3.70 3.82 3.83 3.90
0.5 of the way from Γ to X: -0.77 -0.70 -0.64 -0.53 -0.44 -0.35 -0.30 -0.19 2.96 3.04 3.25 3.38 3.64 3.78 3.87 4.09
0.5 of the way from Y to Γ: -0.75 -0.65 -0.50 -0.43 -0.36 -0.31 -0.24 -0.12 2.84 2.91 3.03 3.32 3.55 3.64 3.73 4.15
0.5 of the way from Γ to Z: -0.73 -0.66 -0.53 -0.49 -0.37 -0.36 -0.27 -0.03 2.90 2.96 3.07 3.32 3.46 3.73 3.81 4.09
0.5 of the way from R to Γ: -0.85 -0.75 -0.60 -0.57 -0.44 -0.31 -0.24 -0.17 3.00 3.09 3.23 3.34 3.70 3.76 3.89 4.04
0.5 of the way from Γ to T: -0.81 -0.62 -0.52 -0.47 -0.39 -0.34 -0.19 -0.09 2.91 2.96 3.05 3.33 3.45 3.75 3.83 4.10
0.5 of the way from U to Γ: -0.80 -0.72 -0.63 -0.52 -0.43 -0.35 -0.22 -0.19 2.99 3.10 3.23 3.35 3.68 3.77 3.90 4.05
0.5 of the way from Γ to V: -0.79 -0.76 -0.68 -0.54 -0.50 -0.37 -0.27 -0.17 2.94 3.06 3.25 3.37 3.67 3.78 3.88 4.05
The density of states per eV and atom, smeared by 0.1 eV, against the energy in eV from the valence top. An orbital's share counts only what lies in the atoms' spheres. Energies with no states are left out. Columns: total, O p, Ti d, V d.
-4.6: 0.06 0.03 0.00 0.01
-4.4: 0.69 0.38 0.03 0.13
-4.2: 1.42 0.79 0.10 0.27
-4.0: 1.23 0.68 0.09 0.21
-3.8: 0.92 0.49 0.05 0.13
-3.6: 1.10 0.58 0.04 0.15
-3.4: 0.84 0.45 0.03 0.12
-3.2: 0.75 0.41 0.02 0.11
-3.0: 0.92 0.51 0.02 0.14
-2.8: 0.98 0.55 0.02 0.13
-2.6: 0.98 0.56 0.02 0.13
-2.4: 0.85 0.49 0.02 0.10
-2.2: 0.95 0.57 0.02 0.10
-2.0: 0.92 0.56 0.02 0.08
-1.8: 0.81 0.50 0.02 0.06
-1.6: 0.86 0.55 0.02 0.05
-1.4: 0.90 0.59 0.02 0.04
-1.2: 0.77 0.52 0.02 0.03
-1.0: 0.81 0.56 0.01 0.02
-0.8: 0.97 0.70 0.01 0.02
-0.6: 0.98 0.72 0.01 0.02
-0.4: 0.94 0.71 0.01 0.01
-0.2: 0.65 0.50 0.00 0.01
0.0: 0.17 0.13 0.00 0.00
0.2: 0.01 0.00 0.00 0.00
2.8: 0.12 0.01 0.04 0.05
3.0: 0.51 0.04 0.17 0.22
3.2: 0.55 0.05 0.17 0.24
3.4: 0.53 0.06 0.15 0.24
3.6: 0.53 0.07 0.13 0.24
3.8: 0.85 0.13 0.18 0.41
4.0: 0.70 0.11 0.16 0.33
4.2: 0.91 0.15 0.21 0.41
4.4: 0.80 0.14 0.18 0.37
4.6: 0.47 0.08 0.08 0.23
4.8: 0.57 0.10 0.10 0.29
5.0: 0.63 0.10 0.17 0.27
5.2: 0.73 0.12 0.22 0.28
5.4: 0.65 0.11 0.17 0.26
5.6: 0.65 0.12 0.12 0.29
5.8: 0.66 0.14 0.08 0.32
6.0: 0.74 0.17 0.07 0.36
6.2: 0.64 0.15 0.05 0.31
6.4: 0.47 0.11 0.03 0.22
6.6: 0.12 0.03 0.01 0.05
6.8: 0.13 0.02 0.04 0.02

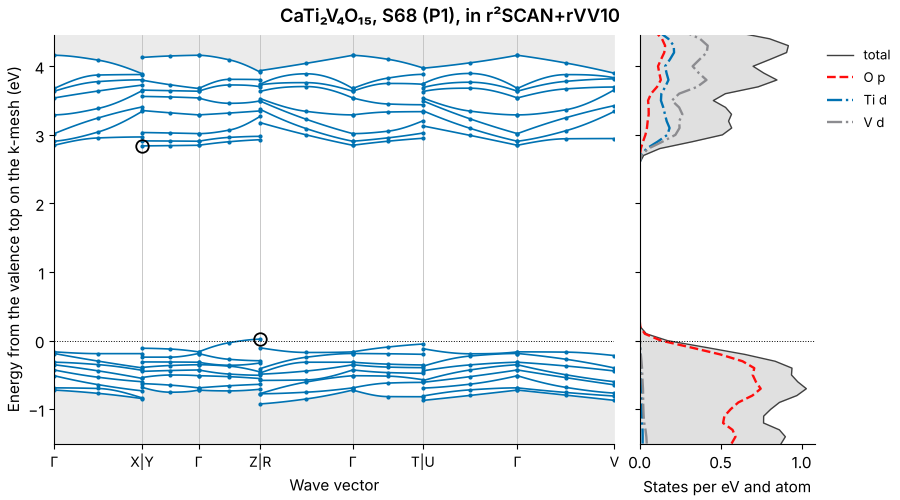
Bands and density of states of S68, in its cell of 22 atoms. The gap is 2.82 eV and indirect. The valence top lies at Z with most weight on O p, and the conduction bottom at Y with most on V d. Dots are calculated levels and lines join them in order of energy; only 16 bands round the valence top were kept, and any others lie in the grey areas. Rings mark the band edges.

S72, an ordered state, has 22 atoms in the cell that was calculated.
Relaxed:
P1; a 3.663, b 6.625, c 11.215, α 105.9, β 90.1, γ 90.0
Ca 0.419 0.885 0.297
Ti 0.915 0.084 0.880
Ti 0.917 0.657 0.022
V 0.423 0.410 0.539
V 0.920 0.790 0.558
V 0.395 0.434 0.801
V 0.418 0.315 0.109
O 0.424 0.256 0.644
O 0.920 0.914 0.449
O 0.418 0.101 0.151
O 0.916 0.396 0.826
O 0.918 0.788 0.175
O 0.420 0.704 0.531
O 0.921 0.493 0.554
O 0.420 0.244 0.406
O 0.919 0.956 0.699
O 0.418 0.568 0.985
O 0.419 0.506 0.236
O 0.408 0.646 0.761
O 0.416 0.159 0.886
O 0.918 0.327 0.050
O 0.915 0.869 0.942
Ca has 7 O at 2.27–2.47 Å; Ti has 4 or 5 O at 1.69–2.13 Å, not counting any longer bonds; V has 4 or 5 O at 1.59–2.01 Å, not counting any longer bonds; V–V contacts of 2.90 Å.
By those neighbours, the Ca polyhedra share edges with one another and form chains; the Ti polyhedra share corners with one another and form chains; the V polyhedra share corners and edges with one another and form chains. All the bonds between cations and anions together form a three-dimensional network.
Volume 11.90 Å³/atom. Energy +33.7 meV/atom above DFT's lowest, where the learned potential had +16.8 above its own lowest of these.
On the final k-mesh, 6×4×2, the largest force is 0.043 eV/Å.
The gap is 1.70 eV, and direct to within 0.005 eV.
The valence top lies at X, and is 94% O p. Its inverse masses along x, y and z are 0.06, 0.25 and 0.20 per electron mass.
The conduction bottom lies at X, and is 86% V d, 9% O p and 3% Ti d. Its inverse masses along x, y and z are 0.69, 0.05 and 0.01 per electron mass.
The relaxation and the bands in r²SCAN+rVV10 took 1611 s on 16 CPU cores (AMD EPYC).
In our DFT code, on that code's own k-mesh, r²SCAN without rVV10 gives a gap of 1.73 eV and the hybrid with 23.0% exact exchange 3.69 eV. That share is 1/ε∞, with ε∞ = 4.35 from r²SCAN's linear response for S12, since this one's own ε∞ wasn't calculated. Adding the shift gives 3.65 eV.

S85, an ordered state, has 22 atoms in the cell that was calculated.
Relaxed:
P1; a 3.578, b 7.680, c 9.986, α 103.9, β 90.1, γ 103.2
Ca 0.731 0.389 0.777
Ti 0.088 0.114 0.339
Ti 0.891 0.722 0.336
V 0.010 0.861 0.014
V 0.326 0.587 0.558
V 0.660 0.254 0.118
V 0.020 0.957 0.679
O 0.611 0.160 0.306
O 0.771 0.477 0.203
O 0.123 0.180 0.138
O 0.129 0.186 0.715
O 0.860 0.656 0.545
O 0.904 0.641 0.962
O 0.986 0.914 0.837
O 0.013 0.969 0.460
O 0.506 0.931 0.032
O 0.961 0.862 0.207
O 0.659 0.258 0.956
O 0.476 0.893 0.639
O 0.214 0.365 0.473
O 0.320 0.565 0.720
O 0.369 0.676 0.374
Ca has 6 O at 2.24–2.38 Å; Ti has 6 O at 1.82–2.25 Å; V has 4 or 5 O at 1.60–2.16 Å (uncounted ones from 2.20); Ti–Ti contacts of 2.93 Å.
By those neighbours, the Ca polyhedra share edges with one another and form chains; the Ti polyhedra share corners and edges with one another and form chains; the V polyhedra share corners with one another and form chains. All the bonds between cations and anions together form a three-dimensional network.
Volume 11.76 Å³/atom. Energy +18.8 meV/atom above DFT's lowest, where the learned potential had +17.3 above its own lowest of these.
On the final k-mesh, 7×3×3, the largest force is 0.046 eV/Å.
The gap is 1.73 eV, and the smallest direct one 2.09 eV.
The valence top lies at U_2, and is 97% O p. Its inverse masses along x, y and z are 0.42, 0.02 and 0.10 per electron mass.
The conduction bottom lies at Y, and is 83% V d, 11% O p and 4% Ti d. Its inverse masses along x, y and z are 1.28, 0.01 and 0.47 per electron mass.
The relaxation and the bands in r²SCAN+rVV10 took 654 s on 16 CPU cores (AMD EPYC).
In our DFT code, on that code's own k-mesh, r²SCAN without rVV10 gives a gap of 1.78 eV and the hybrid with 23.0% exact exchange 3.60 eV. That share is 1/ε∞, with ε∞ = 4.35 from r²SCAN's linear response for S12, since this one's own ε∞ wasn't calculated. Adding the shift gives 3.55 eV.
